# The electronic structure of Zn3BP3O12, state by state

The nominal charges in Zn3BP3O12 are Zn +2, B +3, P +5 and O -2. A search with a learned interatomic potential found its low states, of which a few were chosen to stand for the rest. The states were relaxed in DFT (VASP 6.6.1, r²SCAN+rVV10, PAW, a cutoff of 600 eV, no spin-orbit coupling and no U), keeping their symmetry. They were picked by the potential's energies, as the lowest states of the close polymorphs and of some unlike ones, with samples of the orderings, so some low states are left out. The relaxations used a coarser k-mesh than the final energies and bands. A structure is given by its space group, its conventional cell in Å and degrees, and one atom of each site, with its Wyckoff position and fractional coordinates. Wave vectors and meshes refer to the primitive cell that was calculated, which isn't always the one printed. An atom's neighbours are those within 1.2 times the distance of its nearest, with each distance scaled by the two atoms' covalent radii, and any within the sum of those radii.

F1-SQS, a special quasirandom structure of polymorph S3, has 38 atoms in the cell that was calculated.
Relaxed:
P1; a 4.804, b 7.586, c 13.392, α 82.5, β 82.6, γ 78.4
Zn 0.199 0.632 0.325
Zn 0.767 0.708 0.524
Zn 0.246 0.119 0.722
Zn 0.408 0.635 0.726
Zn 0.761 0.256 0.035
Zn 0.643 0.921 0.962
B 0.224 0.159 0.231
B 0.754 0.203 0.454
P 0.819 0.872 0.733
P 0.235 0.975 0.428
P 0.282 0.430 0.551
P 0.733 0.355 0.262
P 0.248 0.313 0.902
P 0.142 0.892 0.120
O 0.013 0.119 0.487
O 0.115 0.343 0.639
O 0.145 0.875 0.716
O 0.088 0.492 0.463
O 0.714 0.205 0.355
O 0.411 0.586 0.576
O 0.311 0.057 0.318
O 0.501 0.932 0.480
O 0.081 0.822 0.424
O 0.552 0.288 0.518
O 0.606 0.537 0.297
O 0.771 0.723 0.669
O 0.032 0.402 0.984
O 0.040 0.785 0.216
O 0.066 0.339 0.238
O 0.896 0.976 0.056
O 0.724 0.806 0.842
O 0.221 0.078 0.148
O 0.374 0.451 0.828
O 0.503 0.189 0.955
O 0.112 0.183 0.854
O 0.401 0.795 0.061
O 0.661 0.058 0.697
O 0.606 0.290 0.180
Zn has 4 or 5 O at 1.83–2.18 Å; B has 3 O at 1.33–1.43 Å; P has 4 O at 1.49–1.63 Å.
By those neighbours, the Zn polyhedra share corners and edges with one another and form isolated groups; no two B share an anion; no two P share an anion. All the bonds between cations and anions together form a three-dimensional network.
Volume 12.40 Å³/atom. Energy +72.1 meV/atom above DFT's lowest, where the learned potential had +72.7 above its own lowest of these.
On the final k-mesh, 5×3×2, the largest force is 0.037 eV/Å.
The gap is 3.66 eV, and the smallest direct one 3.87 eV.
The valence top lies at k = (0.400, 0.333, 0.000) in the calculated cell's axes, and is 88% O p and 11% Zn d. Its inverse masses along x, y and z are 0.32, 0.10 and 0.01 per electron mass.
The conduction bottom lies at k = (0.000, 0.000, 0.000) in the calculated cell's axes, and is 42% Zn s, 35% O s, 10% O p and 6% P s. Its inverse masses along x, y and z are 1.89, 1.63 and 1.40 per electron mass.
The relaxation and the bands in r²SCAN+rVV10 took 2133 s on 16 CPU cores (AMD EPYC).
In our DFT code, on that code's own k-mesh, r²SCAN without rVV10 gives a gap of 3.73 eV and the hybrid with 35.3% exact exchange 7.15 eV. That share is 1/ε∞, with ε∞ = 2.83 from r²SCAN's linear response for S1, since this one's own ε∞ wasn't calculated. Adding the shift gives 7.07 eV.

S1, an ordered state, has 38 atoms in the cell that was calculated.
Its relaxation, from the learned potential's structure, with the volume in Å³/atom, the pressure in GPa, the largest force in eV/Å and the energy in meV/atom above the last step's:
11.229 +0.85 0.372 +0.99
11.013 +1.90 0.363 +0.79
11.130 -0.26 0.046 +0.08
11.143 -0.17 0.056 +0.06
11.126 -0.06 0.017 0.00
Relaxed:
Cc; a 7.078, b 14.018, c 8.692, α 90.0, β 101.3, γ 90.0
Zn 4a 0.519 0.984 0.696
Zn 4a 0.189 0.721 0.548
Zn 4a 0.807 0.800 0.671
B 4a 0.654 0.501 0.926
P 4a 0.430 0.514 0.635
P 4a 0.312 0.835 0.878
P 4a 0.921 0.647 0.913
O 4a 0.545 0.803 0.549
O 4a 0.832 0.559 0.996
O 4a 0.490 0.532 0.990
O 4a 0.902 0.744 0.494
O 4a 0.790 0.943 0.689
O 4a 0.014 0.609 0.784
O 4a 0.487 0.887 0.844
O 4a 0.170 0.799 0.735
O 4a 0.197 0.902 0.969
O 4a 0.757 0.719 0.848
O 4a 0.622 0.518 0.759
O 4a 0.339 0.609 0.604
Zn has 4 O at 1.89–2.08 Å; B has 4 O at 1.45–1.52 Å; P has 4 O at 1.49–1.61 Å.
By those neighbours, the Zn polyhedra share corners with one another and form chains; no two B share an anion; no two P share an anion. All the bonds between cations and anions together form a three-dimensional network.

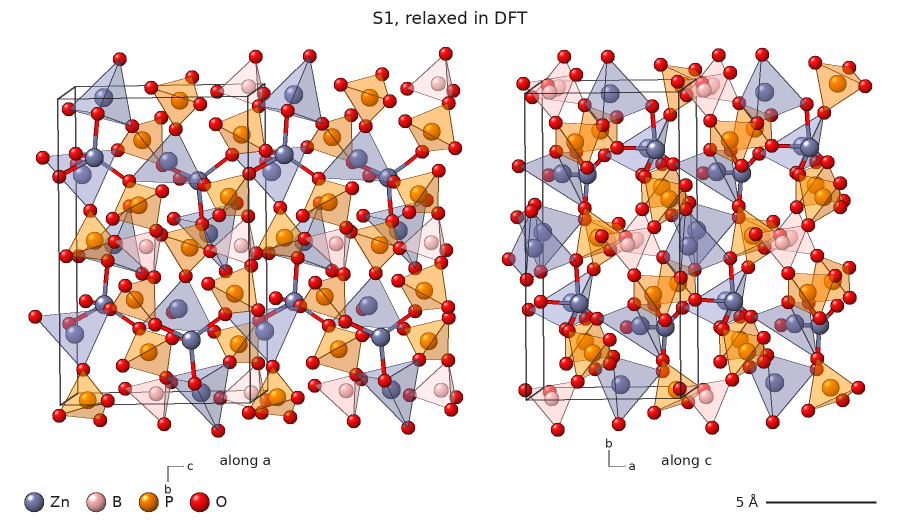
S1, relaxed in DFT, seen along a (left) and along c (right), with its conventional cell outlined. Polyhedra are drawn round Zn, B and P where four to nine neighbours enclose it.

Volume 11.13 Å³/atom. Energy 0.0 meV/atom above DFT's lowest, where the learned potential had 0.0 above its own lowest of these.
On the final k-mesh, 4×4×3, the largest force is 0.019 eV/Å.
The gap is 4.66 eV, and the smallest direct one 4.83 eV.
The valence top lies at k = (0.500, 0.250, 0.000) in the calculated cell's axes, and is 81% O p and 16% Zn d. Its inverse masses along x, y and z are 0.43, 0.02 and 0.15 per electron mass.
The conduction bottom lies at k = (0.000, 0.000, 0.000) in the calculated cell's axes, and is 46% Zn s, 38% O s, 6% P s and 5% O p. Its inverse masses along x, y and z are 1.94, 2.15 and 2.00 per electron mass.
The relaxation and the bands in r²SCAN+rVV10 took 2112 s on 16 CPU cores (Intel(R) Xeon(R) Processor).
In our DFT code, on that code's own k-mesh, r²SCAN without rVV10 gives a gap of 4.75 eV and the hybrid with 35.3% exact exchange 8.28 eV. That share is 1/ε∞, with ε∞ = 2.83 from r²SCAN's linear response for this state. Adding the shift gives 8.20 eV.
The bands nearest the valence top, in eV from it:
Γ: -0.59 -0.49 -0.45 -0.37 -0.32 -0.25 -0.24 -0.16 4.67 6.82 7.04 7.08 7.35 7.74 8.58 8.74
Y: -0.53 -0.53 -0.48 -0.40 -0.25 -0.24 -0.15 -0.14 5.84 5.96 6.75 6.86 7.56 7.78 8.55 8.91
M: -0.54 -0.54 -0.47 -0.47 -0.28 -0.28 -0.12 -0.12 6.23 6.23 6.50 6.50 7.54 7.54 8.84 8.84
A: -0.56 -0.56 -0.39 -0.39 -0.32 -0.32 -0.16 -0.16 5.52 5.52 7.12 7.12 7.71 7.71 8.94 8.94
L_2: -0.54 -0.50 -0.42 -0.37 -0.34 -0.26 -0.05 -0.03 6.02 6.43 6.53 6.94 7.09 7.88 8.60 8.72
V_2: -0.56 -0.53 -0.42 -0.38 -0.34 -0.28 -0.03 0.00 5.86 6.24 6.71 7.15 7.39 7.59 8.60 8.71
0.2 of the way from Γ to Y: -0.58 -0.50 -0.46 -0.37 -0.32 -0.26 -0.22 -0.16 4.73 6.80 6.99 7.05 7.37 7.75 8.58 8.75
0.4 of the way from Γ to Y: -0.57 -0.52 -0.44 -0.38 -0.31 -0.26 -0.18 -0.15 4.92 6.75 6.87 6.99 7.41 7.77 8.57 8.79
0.6 of the way from Γ to Y: -0.55 -0.54 -0.43 -0.42 -0.29 -0.26 -0.17 -0.14 5.20 6.56 6.79 6.93 7.48 7.78 8.55 8.86
0.8 of the way from Γ to Y: -0.54 -0.53 -0.46 -0.41 -0.26 -0.25 -0.15 -0.14 5.53 6.26 6.76 6.88 7.53 7.78 8.55 8.90
0.2 of the way from Y to M: -0.53 -0.52 -0.49 -0.41 -0.25 -0.25 -0.15 -0.14 5.86 5.98 6.74 6.84 7.55 7.75 8.59 8.91
0.4 of the way from Y to M: -0.53 -0.52 -0.50 -0.42 -0.27 -0.25 -0.14 -0.13 5.93 6.04 6.70 6.78 7.54 7.69 8.66 8.92
0.6 of the way from Y to M: -0.54 -0.53 -0.50 -0.44 -0.28 -0.26 -0.13 -0.12 6.03 6.12 6.63 6.68 7.53 7.63 8.74 8.97
0.8 of the way from Y to M: -0.54 -0.54 -0.48 -0.45 -0.29 -0.27 -0.13 -0.12 6.15 6.20 6.55 6.57 7.53 7.58 8.79 8.91
0.2 of the way from M to A: -0.54 -0.54 -0.46 -0.46 -0.28 -0.28 -0.12 -0.12 6.09 6.09 6.64 6.64 7.56 7.56 8.86 8.86
0.4 of the way from M to A: -0.54 -0.54 -0.44 -0.44 -0.29 -0.29 -0.13 -0.13 5.87 5.87 6.83 6.83 7.60 7.60 8.92 8.92
0.6 of the way from M to A: -0.55 -0.55 -0.41 -0.41 -0.31 -0.31 -0.14 -0.14 5.69 5.69 6.99 6.99 7.65 7.65 8.96 8.96
0.8 of the way from M to A: -0.56 -0.56 -0.39 -0.39 -0.32 -0.32 -0.15 -0.15 5.57 5.57 7.09 7.09 7.70 7.70 8.95 8.95
0.2 of the way from A to Γ: -0.57 -0.55 -0.41 -0.38 -0.33 -0.31 -0.17 -0.15 5.25 5.82 7.11 7.13 7.67 7.74 8.85 9.02
0.4 of the way from A to Γ: -0.57 -0.53 -0.43 -0.37 -0.33 -0.28 -0.20 -0.15 5.01 6.12 7.10 7.13 7.59 7.75 8.76 8.98
0.6 of the way from A to Γ: -0.56 -0.51 -0.45 -0.37 -0.32 -0.26 -0.22 -0.16 4.83 6.41 7.09 7.12 7.50 7.75 8.67 8.84
0.8 of the way from A to Γ: -0.57 -0.50 -0.46 -0.37 -0.32 -0.25 -0.24 -0.16 4.71 6.67 7.08 7.09 7.39 7.75 8.60 8.76
0.2 of the way from L_2 to Γ: -0.56 -0.49 -0.42 -0.38 -0.33 -0.26 -0.06 -0.04 5.79 6.42 6.68 7.01 7.13 7.85 8.62 8.74
0.4 of the way from L_2 to Γ: -0.55 -0.48 -0.41 -0.39 -0.32 -0.28 -0.10 -0.07 5.39 6.47 6.84 7.05 7.34 7.76 8.64 8.81
0.6 of the way from L_2 to Γ: -0.55 -0.50 -0.43 -0.38 -0.31 -0.28 -0.16 -0.11 5.02 6.57 6.95 7.06 7.54 7.63 8.64 8.80
0.8 of the way from L_2 to Γ: -0.56 -0.50 -0.45 -0.37 -0.33 -0.26 -0.22 -0.15 4.76 6.72 7.02 7.08 7.44 7.70 8.60 8.75
0.2 of the way from Γ to V_2: -0.59 -0.49 -0.45 -0.38 -0.33 -0.26 -0.22 -0.14 4.74 6.79 7.03 7.08 7.34 7.74 8.56 8.74
0.4 of the way from Γ to V_2: -0.59 -0.48 -0.45 -0.37 -0.33 -0.29 -0.15 -0.10 4.96 6.73 6.97 7.10 7.34 7.72 8.55 8.74
0.6 of the way from Γ to V_2: -0.58 -0.50 -0.45 -0.36 -0.33 -0.30 -0.09 -0.05 5.27 6.62 6.84 7.13 7.35 7.68 8.57 8.71
0.8 of the way from Γ to V_2: -0.56 -0.52 -0.43 -0.37 -0.34 -0.29 -0.04 -0.02 5.62 6.43 6.74 7.14 7.38 7.62 8.62 8.66
The density of states per eV and atom, smeared by 0.1 eV, against the energy in eV from the valence top. An orbital's share counts only what lies in the atoms' spheres. Energies with no states are left out. Columns: total, O p, Zn s, Zn d.
-8.0: 0.15 0.08 0.00 0.00
-7.8: 0.21 0.11 0.00 0.01
-7.6: 0.10 0.05 0.00 0.00
-7.4: 0.10 0.06 0.00 0.00
-7.2: 0.18 0.09 0.01 0.01
-7.0: 0.45 0.23 0.02 0.04
-6.8: 0.46 0.23 0.01 0.04
-6.6: 0.41 0.21 0.01 0.04
-6.4: 0.41 0.20 0.01 0.06
-6.2: 0.70 0.33 0.01 0.13
-6.0: 0.58 0.27 0.01 0.13
-5.8: 0.46 0.20 0.01 0.12
-5.6: 0.41 0.18 0.00 0.11
-5.4: 0.14 0.06 0.00 0.04
-5.2: 0.52 0.18 0.01 0.23
-5.0: 0.72 0.23 0.01 0.35
-4.8: 0.85 0.23 0.01 0.49
-4.6: 0.74 0.19 0.01 0.42
-4.4: 0.75 0.17 0.00 0.44
-4.2: 1.22 0.23 0.01 0.80
-4.0: 1.31 0.23 0.01 0.90
-3.8: 0.97 0.22 0.01 0.58
-3.6: 0.85 0.24 0.00 0.43
-3.4: 0.86 0.27 0.00 0.39
-3.2: 0.79 0.28 0.00 0.32
-3.0: 0.67 0.27 0.00 0.23
-2.8: 0.67 0.29 0.01 0.20
-2.6: 0.54 0.26 0.00 0.14
-2.4: 0.64 0.33 0.00 0.14
-2.2: 0.76 0.42 0.00 0.14
-2.0: 0.80 0.46 0.00 0.13
-1.8: 0.84 0.50 0.00 0.12
-1.6: 0.76 0.47 0.00 0.11
-1.4: 0.67 0.43 0.00 0.09
-1.2: 0.63 0.41 0.00 0.07
-1.0: 0.61 0.41 0.00 0.06
-0.8: 0.79 0.55 0.00 0.06
-0.6: 0.89 0.63 0.00 0.07
-0.4: 0.85 0.62 0.00 0.06
-0.2: 0.53 0.37 0.00 0.05
0.0: 0.29 0.20 0.00 0.04
0.2: 0.01 0.01 0.00 0.00
5.0: 0.02 0.00 0.01 0.00
5.2: 0.03 0.00 0.01 0.00
5.4: 0.04 0.00 0.01 0.00
5.6: 0.04 0.00 0.01 0.00
5.8: 0.06 0.01 0.02 0.00
6.0: 0.09 0.01 0.02 0.00
6.2: 0.09 0.01 0.02 0.00
6.4: 0.11 0.02 0.03 0.00
6.6: 0.13 0.02 0.04 0.00
6.8: 0.19 0.03 0.06 0.00
7.0: 0.21 0.04 0.07 0.00
7.2: 0.15 0.02 0.05 0.00
7.4: 0.10 0.02 0.04 0.00
7.6: 0.14 0.02 0.05 0.00
7.8: 0.15 0.03 0.06 0.00
8.0: 0.03 0.00 0.01 0.00
8.4: 0.02 0.00 0.00 0.00
8.6: 0.20 0.02 0.01 0.00
8.8: 0.31 0.04 0.01 0.00
9.0: 0.34 0.04 0.01 0.00
9.2: 0.36 0.05 0.01 0.00
9.4: 0.37 0.05 0.01 0.00
9.6: 0.38 0.06 0.01 0.00
9.8: 0.40 0.06 0.01 0.00
10.0: 0.50 0.08 0.01 0.01
10.2: 0.48 0.08 0.01 0.01
10.4: 0.51 0.09 0.01 0.01
10.6: 0.49 0.09 0.01 0.01
10.8: 0.47 0.09 0.01 0.01
11.0: 0.54 0.11 0.01 0.01
11.2: 0.45 0.09 0.01 0.01
11.4: 0.48 0.09 0.01 0.01
11.6: 0.48 0.09 0.01 0.01
11.8: 0.49 0.09 0.01 0.01
12.0: 0.50 0.10 0.01 0.01
12.2: 0.46 0.09 0.01 0.01
12.4: 0.45 0.09 0.01 0.01
12.6: 0.43 0.08 0.01 0.01
12.8: 0.39 0.08 0.01 0.01
13.0: 0.39 0.07 0.01 0.01
13.2: 0.33 0.06 0.00 0.01
13.4: 0.32 0.06 0.01 0.01
13.6: 0.33 0.06 0.01 0.01
13.8: 0.41 0.07 0.01 0.01
14.0: 0.36 0.06 0.01 0.01

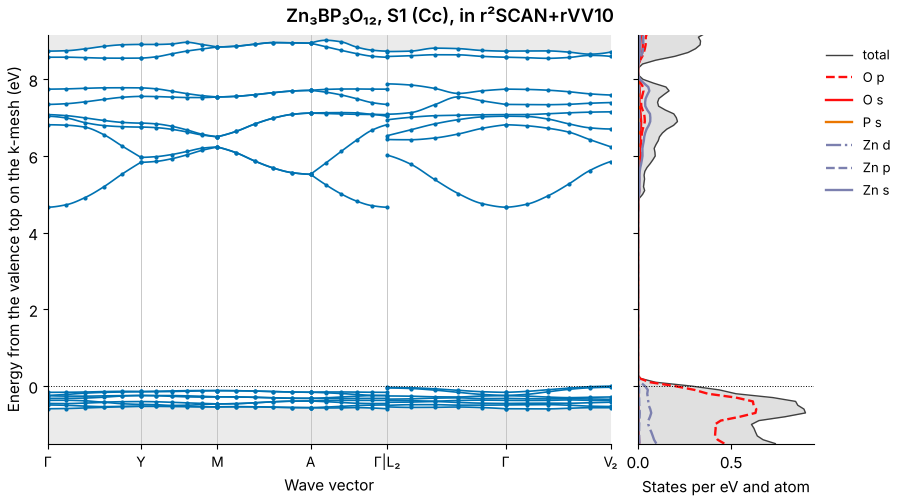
Bands and density of states of S1, in its cell of 38 atoms. The gap is 4.66 eV and indirect. The valence top lies at k = (0.50, 0.25, 0.00) in the calculated cell's axes with most weight on O p, and the conduction bottom at Γ with most on Zn s. Dots are calculated levels and lines join them in order of energy; only 16 bands round the valence top were kept, and any others lie in the grey areas.

S13, an ordered state, has 19 atoms in the cell that was calculated.
Its relaxation, from the learned potential's structure, with the volume in Å³/atom, the pressure in GPa, the largest force in eV/Å and the energy in meV/atom above the last step's:
11.005 +1.06 0.320 +0.70
10.786 +2.60 0.320 +1.26
10.956 -0.10 0.018 +0.01
10.945 -0.02 0.022 +0.02
10.943 +0.05 0.005 0.00
Relaxed:
P1; a 4.646, b 6.448, c 7.604, α 112.4, β 97.1, γ 92.5
Zn 0.299 0.401 0.013
Zn 0.789 0.166 0.522
Zn 0.756 0.658 0.476
B 0.251 0.875 0.936
P 0.751 0.083 0.903
P 0.243 0.482 0.628
P 0.240 0.835 0.278
O 0.024 0.398 0.441
O 0.160 0.755 0.051
O 0.088 0.081 0.976
O 0.964 0.855 0.370
O 0.695 0.983 0.684
O 0.389 0.626 0.286
O 0.161 0.335 0.738
O 0.565 0.487 0.613
O 0.167 0.731 0.734
O 0.426 0.054 0.353
O 0.568 0.941 0.982
O 0.705 0.330 0.994
Zn has 5 or 6 O at 1.92–2.32 Å; B has 4 O at 1.45–1.51 Å; P has 4 O at 1.49–1.60 Å.
By those neighbours, the Zn polyhedra share corners and edges with one another and form sheets; no two B share an anion; no two P share an anion. All the bonds between cations and anions together form a three-dimensional network.

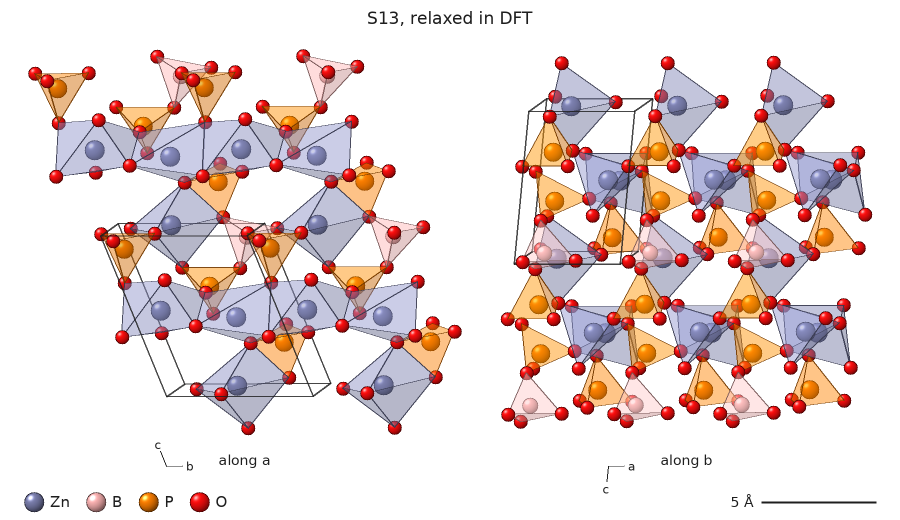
S13, relaxed in DFT, seen along a (left) and along b (right), with its conventional cell outlined. Polyhedra are drawn round Zn, B and P.

Volume 10.94 Å³/atom. Energy +5.0 meV/atom above DFT's lowest, where the learned potential had +8.5 above its own lowest of these.
On the final k-mesh, 5×4×4, the largest force is 0.007 eV/Å.
The gap is 4.60 eV, and the smallest direct one 4.80 eV.
The valence top lies at k = (0.400, 0.250, 0.000) in the calculated cell's axes, and is 79% O p and 20% Zn d. Its inverse masses along x, y and z are 0.61, 0.21 and 0.10 per electron mass.
The conduction bottom lies at Γ, and is 48% Zn s, 38% O s, 5% O p and 5% P s. Its inverse masses along x, y and z are 2.03, 2.08 and 2.05 per electron mass.
The relaxation and the bands in r²SCAN+rVV10 took 969 s on 16 CPU cores (AMD EPYC).
In our DFT code, on that code's own k-mesh, r²SCAN without rVV10 gives a gap of 4.68 eV and the hybrid with 35.3% exact exchange 8.25 eV. That share is 1/ε∞, with ε∞ = 2.83 from r²SCAN's linear response for S1, since this one's own ε∞ wasn't calculated. Adding the shift gives 8.16 eV.
The bands nearest the valence top, in eV from it:
Γ: -1.29 -1.25 -1.14 -0.99 -0.75 -0.61 -0.51 -0.20 4.60 6.90 7.96 8.57 8.91 8.99 9.25 9.36
X: -1.46 -1.26 -1.12 -1.08 -0.80 -0.58 -0.54 -0.23 5.81 6.68 7.21 8.29 8.96 9.05 9.40 9.64
Y: -1.31 -1.17 -1.04 -0.76 -0.70 -0.54 -0.32 -0.01 6.43 6.99 7.83 8.15 8.47 8.72 8.92 9.35
Z: -1.32 -1.24 -1.12 -1.05 -0.92 -0.64 -0.51 -0.15 5.70 5.89 8.16 8.29 8.78 9.16 9.28 9.39
R_2: -1.28 -1.04 -0.86 -0.84 -0.66 -0.56 -0.20 -0.09 6.56 7.36 7.77 8.41 8.68 8.87 9.09 9.49
T_2: -1.20 -1.10 -0.94 -0.78 -0.71 -0.60 -0.38 -0.05 6.59 7.43 7.44 7.86 8.47 8.80 8.97 9.35
U_2: -1.42 -1.29 -1.16 -1.02 -0.73 -0.61 -0.56 -0.37 5.87 6.70 7.13 8.22 9.02 9.11 9.38 9.80
V_2: -1.31 -1.14 -0.94 -0.86 -0.77 -0.51 -0.30 -0.06 6.69 7.21 7.80 8.21 8.50 9.16 9.21 9.29
0.5 of the way from Γ to X: -1.41 -1.33 -1.12 -0.95 -0.85 -0.56 -0.47 -0.25 5.09 6.84 7.68 8.46 8.84 9.08 9.33 9.51
0.5 of the way from Y to Γ: -1.38 -1.23 -1.03 -0.78 -0.74 -0.57 -0.43 -0.24 5.36 7.04 7.91 8.48 8.59 8.81 9.04 9.43
0.5 of the way from Γ to Z: -1.33 -1.24 -1.11 -1.03 -0.86 -0.58 -0.53 -0.17 4.96 6.58 8.06 8.41 8.81 9.11 9.27 9.40
0.5 of the way from R_2 to Γ: -1.38 -1.29 -1.06 -0.92 -0.74 -0.59 -0.42 -0.19 5.68 7.20 7.61 8.19 8.70 8.90 9.25 9.73
0.5 of the way from Γ to T_2: -1.40 -1.22 -0.98 -0.83 -0.72 -0.64 -0.38 -0.27 5.49 7.06 7.72 8.45 8.52 8.93 9.09 9.41
0.5 of the way from U_2 to Γ: -1.40 -1.31 -1.11 -1.00 -0.75 -0.61 -0.53 -0.27 5.11 6.87 7.58 8.47 8.86 9.07 9.36 9.54
0.5 of the way from Γ to V_2: -1.38 -1.21 -1.03 -0.80 -0.70 -0.60 -0.43 -0.19 5.60 7.09 7.74 8.49 8.82 8.93 9.23 9.43
The density of states per eV and atom, smeared by 0.1 eV, against the energy in eV from the valence top. An orbital's share counts only what lies in the atoms' spheres. Energies with no states are left out. Columns: total, O p, Zn s, Zn d.
-8.0: 0.18 0.09 0.00 0.01
-7.8: 0.13 0.07 0.00 0.00
-7.6: 0.15 0.07 0.00 0.01
-7.4: 0.28 0.14 0.01 0.02
-7.2: 0.29 0.14 0.01 0.03
-7.0: 0.30 0.15 0.01 0.03
-6.8: 0.37 0.18 0.01 0.04
-6.6: 0.32 0.15 0.01 0.04
-6.4: 0.38 0.18 0.01 0.06
-6.2: 0.53 0.25 0.01 0.09
-6.0: 0.63 0.29 0.01 0.12
-5.8: 0.52 0.24 0.01 0.11
-5.6: 0.48 0.20 0.01 0.13
-5.4: 0.56 0.21 0.01 0.20
-5.2: 0.64 0.23 0.01 0.26
-5.0: 0.91 0.27 0.01 0.44
-4.8: 1.01 0.25 0.01 0.58
-4.6: 0.84 0.21 0.01 0.49
-4.4: 1.06 0.24 0.01 0.64
-4.2: 1.14 0.24 0.01 0.73
-4.0: 1.16 0.23 0.01 0.76
-3.8: 1.13 0.24 0.01 0.72
-3.6: 0.83 0.24 0.01 0.42
-3.4: 0.65 0.25 0.01 0.25
-3.2: 0.60 0.27 0.00 0.17
-3.0: 0.73 0.35 0.00 0.18
-2.8: 0.70 0.36 0.00 0.15
-2.6: 0.63 0.34 0.00 0.12
-2.4: 0.66 0.38 0.00 0.11
-2.2: 0.74 0.44 0.00 0.10
-2.0: 0.66 0.41 0.00 0.09
-1.8: 0.69 0.43 0.00 0.09
-1.6: 0.71 0.45 0.00 0.10
-1.4: 0.74 0.49 0.00 0.08
-1.2: 0.69 0.47 0.00 0.06
-1.0: 0.69 0.48 0.00 0.06
-0.8: 0.68 0.48 0.00 0.07
-0.6: 0.67 0.47 0.00 0.07
-0.4: 0.47 0.32 0.00 0.06
-0.2: 0.38 0.25 0.00 0.07
0.0: 0.16 0.11 0.00 0.03
0.2: 0.01 0.00 0.00 0.00
4.6: 0.01 0.00 0.00 0.00
5.0: 0.03 0.00 0.01 0.00
5.2: 0.03 0.00 0.01 0.00
5.4: 0.03 0.00 0.01 0.00
5.6: 0.07 0.01 0.02 0.00
5.8: 0.06 0.01 0.02 0.00
6.0: 0.08 0.01 0.03 0.00
6.2: 0.07 0.01 0.02 0.00
6.4: 0.14 0.02 0.05 0.00
6.6: 0.11 0.02 0.04 0.00
6.8: 0.11 0.02 0.04 0.00
7.0: 0.16 0.02 0.06 0.00
7.2: 0.14 0.02 0.05 0.00
7.4: 0.11 0.02 0.04 0.00
7.6: 0.18 0.03 0.06 0.00
7.8: 0.19 0.03 0.07 0.00
8.0: 0.12 0.02 0.02 0.00
8.2: 0.26 0.03 0.02 0.00
8.4: 0.26 0.03 0.01 0.00
8.6: 0.25 0.03 0.01 0.00
8.8: 0.29 0.04 0.01 0.00
9.0: 0.46 0.07 0.01 0.00
9.2: 0.37 0.06 0.01 0.00
9.4: 0.43 0.07 0.02 0.00
9.6: 0.39 0.07 0.01 0.00
9.8: 0.39 0.07 0.01 0.00
10.0: 0.49 0.09 0.01 0.00
10.2: 0.46 0.09 0.01 0.00
10.4: 0.47 0.09 0.01 0.00
10.6: 0.42 0.08 0.01 0.00
10.8: 0.45 0.09 0.01 0.00
11.0: 0.50 0.10 0.01 0.00
11.2: 0.50 0.10 0.01 0.00
11.4: 0.46 0.09 0.01 0.00
11.6: 0.45 0.10 0.01 0.00
11.8: 0.38 0.08 0.01 0.00
12.0: 0.36 0.07 0.01 0.00
12.2: 0.35 0.07 0.01 0.00
12.4: 0.36 0.07 0.01 0.00
12.6: 0.29 0.05 0.01 0.00
12.8: 0.31 0.06 0.01 0.00
13.0: 0.33 0.06 0.01 0.00
13.2: 0.36 0.06 0.01 0.00
13.4: 0.37 0.06 0.01 0.01

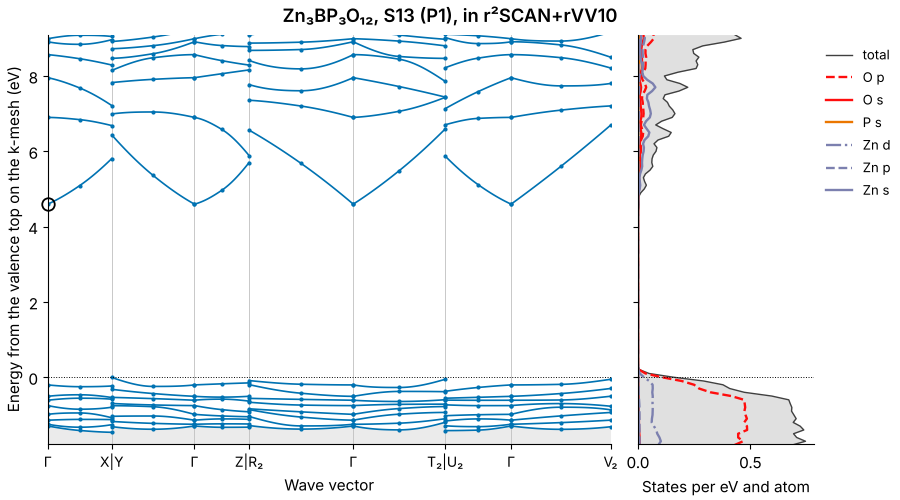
Bands and density of states of S13, in its cell of 19 atoms. The gap is 4.60 eV and indirect. The valence top lies at k = (0.40, 0.25, 0.00) in the calculated cell's axes with most weight on O p, and the conduction bottom at Γ with most on Zn s. Dots are calculated levels and lines join them in order of energy; only 16 bands round the valence top were kept, and any others lie in the grey areas. A ring marks the conduction bottom.

S14, an ordered state, has 38 atoms in the cell that was calculated.
Its relaxation, from the learned potential's structure, with the volume in Å³/atom, the pressure in GPa, the largest force in eV/Å and the energy in meV/atom above the last step's:
11.484 +0.92 0.369 +0.78
11.255 +2.09 0.366 +1.06
11.425 -0.16 0.030 +0.04
11.413 -0.05 0.021 0.00
Relaxed:
P1; a 7.218, b 7.889, c 8.709, α 85.6, β 79.5, γ 62.8
Zn 0.490 0.054 0.295
Zn 0.893 0.570 0.436
Zn 0.375 0.580 0.367
Zn 0.543 0.969 0.803
Zn 0.987 0.593 0.825
Zn 0.473 0.429 0.952
B 0.154 0.006 0.067
B 0.151 0.995 0.571
P 0.964 0.948 0.355
P 0.155 0.335 0.107
P 0.555 0.715 0.084
P 0.920 0.023 0.860
P 0.273 0.283 0.583
P 0.501 0.665 0.623
O 0.387 0.344 0.444
O 0.390 0.894 0.998
O 0.030 0.937 0.004
O 0.643 0.517 0.495
O 0.141 0.971 0.234
O 0.598 0.789 0.223
O 0.388 0.224 0.127
O 0.005 0.408 0.256
O 0.094 0.202 0.026
O 0.449 0.584 0.141
O 0.041 0.732 0.381
O 0.753 0.048 0.309
O 0.161 0.488 0.986
O 0.306 0.794 0.535
O 0.966 0.041 0.505
O 0.733 0.608 0.957
O 0.735 0.215 0.885
O 0.618 0.781 0.643
O 0.384 0.214 0.722
O 0.047 0.447 0.632
O 0.262 0.112 0.502
O 0.411 0.597 0.770
O 0.102 0.031 0.736
O 0.852 0.879 0.810
Zn has 4 or 5 O at 1.90–2.25 Å (uncounted ones from 2.34); B has 4 O at 1.43–1.54 Å; P has 4 O at 1.48–1.61 Å.
By those neighbours, the Zn polyhedra share corners with one another and form isolated groups and sheets; no two B share an anion; no two P share an anion. All the bonds between cations and anions together form a three-dimensional network.

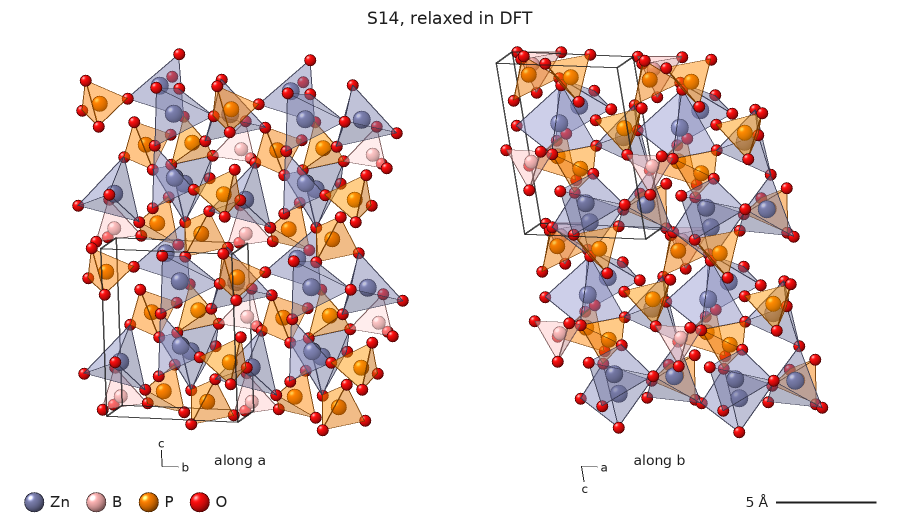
S14, relaxed in DFT, seen along a (left) and along b (right), with its conventional cell outlined. Polyhedra are drawn round Zn, B and P.

Volume 11.41 Å³/atom. Energy +10.5 meV/atom above DFT's lowest, where the learned potential had +8.8 above its own lowest of these.
On the final k-mesh, 4×4×3, the largest force is 0.021 eV/Å.
The gap is 4.67 eV, and the smallest direct one 4.75 eV.
The valence top lies at k = (-0.250, 0.500, 0.333) in the calculated cell's axes, and is 82% O p and 16% Zn d. Its inverse masses along x, y and z are 0.19, 0.19 and 0.09 per electron mass.
The conduction bottom lies at k = (0.000, 0.000, 0.000) in the calculated cell's axes, and is 46% Zn s, 38% O s, 6% O p and 5% P s. Its inverse masses along x, y and z are 1.97, 2.00 and 2.00 per electron mass.
The relaxation and the bands in r²SCAN+rVV10 took 2235 s on 16 CPU cores (Intel(R) Xeon(R) Processor).
In our DFT code, on that code's own k-mesh, r²SCAN without rVV10 gives a gap of 4.76 eV and the hybrid with 35.3% exact exchange 8.28 eV. That share is 1/ε∞, with ε∞ = 2.83 from r²SCAN's linear response for S1, since this one's own ε∞ wasn't calculated. Adding the shift gives 8.19 eV.
The density of states per eV and atom, smeared by 0.1 eV, against the energy in eV from the valence top. An orbital's share counts only what lies in the atoms' spheres. Energies with no states are left out. Columns: total, O p, P p, Zn s, Zn d.
-8.0: 0.11 0.05 0.00 0.00 0.00
-7.8: 0.22 0.11 0.01 0.00 0.01
-7.6: 0.12 0.07 0.01 0.00 0.00
-7.4: 0.10 0.06 0.01 0.00 0.00
-7.2: 0.16 0.08 0.01 0.01 0.01
-7.0: 0.31 0.16 0.02 0.01 0.02
-6.8: 0.53 0.26 0.03 0.02 0.05
-6.6: 0.32 0.16 0.02 0.01 0.03
-6.4: 0.44 0.21 0.03 0.01 0.06
-6.2: 0.75 0.35 0.05 0.02 0.15
-6.0: 0.77 0.35 0.05 0.01 0.18
-5.8: 0.38 0.18 0.02 0.01 0.09
-5.6: 0.33 0.14 0.02 0.00 0.08
-5.4: 0.22 0.09 0.01 0.00 0.06
-5.2: 0.56 0.20 0.01 0.01 0.24
-5.0: 0.74 0.24 0.01 0.02 0.35
-4.8: 0.65 0.18 0.01 0.01 0.34
-4.6: 0.78 0.19 0.01 0.01 0.46
-4.4: 0.91 0.19 0.01 0.01 0.57
-4.2: 1.15 0.21 0.01 0.01 0.78
-4.0: 1.25 0.23 0.01 0.01 0.84
-3.8: 1.05 0.23 0.01 0.01 0.64
-3.6: 0.78 0.22 0.01 0.00 0.40
-3.4: 0.77 0.26 0.01 0.00 0.33
-3.2: 0.78 0.28 0.01 0.00 0.31
-3.0: 0.69 0.27 0.01 0.00 0.24
-2.8: 0.71 0.31 0.01 0.00 0.22
-2.6: 0.60 0.28 0.01 0.00 0.16
-2.4: 0.60 0.30 0.01 0.00 0.14
-2.2: 0.73 0.40 0.01 0.00 0.14
-2.0: 0.77 0.44 0.01 0.00 0.13
-1.8: 0.77 0.46 0.00 0.00 0.11
-1.6: 0.80 0.50 0.00 0.00 0.10
-1.4: 0.72 0.46 0.00 0.00 0.09
-1.2: 0.58 0.38 0.00 0.00 0.07
-1.0: 0.64 0.43 0.00 0.00 0.06
-0.8: 0.83 0.58 0.00 0.00 0.07
-0.6: 0.86 0.61 0.00 0.00 0.07
-0.4: 0.80 0.57 0.00 0.00 0.07
-0.2: 0.65 0.47 0.00 0.00 0.06
0.0: 0.30 0.21 0.00 0.00 0.04
0.2: 0.01 0.01 0.00 0.00 0.00
5.0: 0.03 0.00 0.00 0.01 0.00
5.2: 0.03 0.00 0.00 0.01 0.00
5.4: 0.04 0.00 0.00 0.01 0.00
5.6: 0.04 0.01 0.00 0.01 0.00
5.8: 0.07 0.01 0.00 0.02 0.00
6.0: 0.06 0.01 0.00 0.02 0.00
6.2: 0.08 0.01 0.00 0.02 0.00
6.4: 0.11 0.02 0.00 0.03 0.00
6.6: 0.12 0.02 0.00 0.03 0.00
6.8: 0.15 0.02 0.00 0.05 0.00
7.0: 0.19 0.03 0.00 0.06 0.00
7.2: 0.20 0.03 0.00 0.07 0.00
7.4: 0.16 0.03 0.00 0.06 0.00
7.6: 0.10 0.02 0.00 0.03 0.00
7.8: 0.16 0.03 0.00 0.06 0.00
8.0: 0.03 0.01 0.00 0.01 0.00
8.4: 0.08 0.01 0.00 0.00 0.00
8.6: 0.26 0.03 0.01 0.01 0.00
8.8: 0.31 0.04 0.01 0.01 0.00
9.0: 0.33 0.04 0.01 0.01 0.00
9.2: 0.38 0.05 0.02 0.01 0.00
9.4: 0.38 0.06 0.02 0.01 0.00
9.6: 0.39 0.06 0.02 0.01 0.00
9.8: 0.40 0.06 0.02 0.01 0.00
10.0: 0.42 0.06 0.03 0.01 0.00
10.2: 0.45 0.07 0.03 0.01 0.01
10.4: 0.49 0.08 0.03 0.01 0.01
10.6: 0.53 0.09 0.04 0.01 0.01
10.8: 0.50 0.09 0.03 0.01 0.01
11.0: 0.52 0.10 0.04 0.01 0.01
11.2: 0.49 0.09 0.03 0.01 0.01
11.4: 0.48 0.09 0.03 0.01 0.01
11.6: 0.51 0.10 0.03 0.01 0.01
11.8: 0.50 0.10 0.03 0.01 0.01
12.0: 0.47 0.10 0.03 0.01 0.01
12.2: 0.41 0.08 0.02 0.01 0.01
12.4: 0.37 0.07 0.02 0.01 0.01
12.6: 0.37 0.07 0.02 0.01 0.01

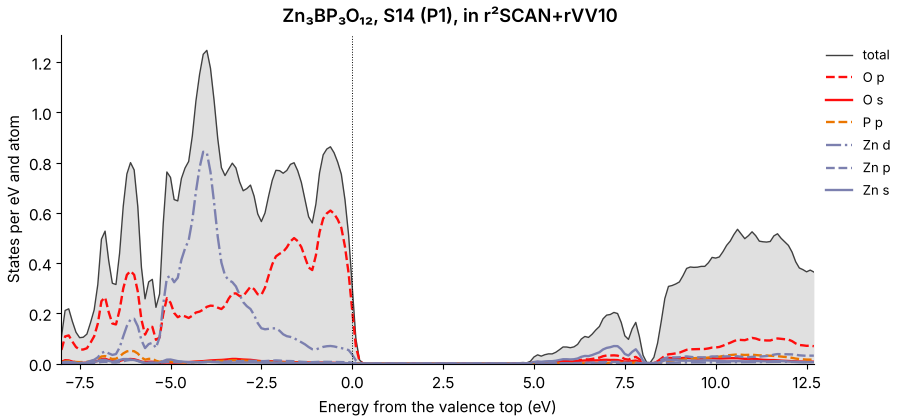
Density of states of S14, smeared by 0.1 eV. The gap on the k-mesh is 4.67 eV. The valence top has most weight on O p, and the conduction bottom on Zn s. No bands along a path were calculated for this cell of 38 atoms.

S16, an ordered state, has 57 atoms in the cell that was calculated.
Its relaxation, from the learned potential's structure, with the volume in Å³/atom, the pressure in GPa, the largest force in eV/Å and the energy in meV/atom above the last step's:
11.252 +0.93 0.399 +0.77
11.028 +1.89 0.343 +0.87
11.168 -0.17 0.058 +0.05
11.154 -0.04 0.051 +0.05
11.161 -0.06 0.028 0.00
Relaxed:
P1; a 4.490, b 12.055, c 12.866, α 68.0, β 82.9, γ 81.1
Zn 0.703 0.137 0.157
Zn 0.541 0.164 0.690
Zn 0.438 0.064 0.396
Zn 0.569 0.887 0.805
Zn 0.814 0.734 0.371
Zn 0.805 0.716 0.138
Zn 0.503 0.505 0.551
Zn 0.735 0.492 0.078
Zn 0.679 0.436 0.865
B 0.210 0.052 0.039
B 0.104 0.743 0.717
B 0.311 0.320 0.404
P 0.771 0.990 0.954
P 0.292 0.909 0.258
P 0.086 0.992 0.628
P 0.661 0.666 0.642
P 0.231 0.651 0.935
P 0.340 0.564 0.295
P 0.865 0.259 0.313
P 0.040 0.337 0.609
P 0.239 0.292 0.000
O 0.071 0.859 0.356
O 0.952 0.866 0.706
O 0.083 0.031 0.952
O 0.822 0.089 0.598
O 0.804 0.136 0.311
O 0.295 0.011 0.704
O 0.432 0.016 0.266
O 0.551 0.817 0.242
O 0.111 0.965 0.149
O 0.252 0.968 0.527
O 0.540 0.053 0.023
O 0.683 0.030 0.834
O 0.011 0.619 0.039
O 0.210 0.441 0.332
O 0.976 0.699 0.643
O 0.063 0.661 0.269
O 0.772 0.856 0.006
O 0.518 0.570 0.384
O 0.361 0.766 0.915
O 0.480 0.544 0.950
O 0.050 0.664 0.833
O 0.534 0.586 0.183
O 0.430 0.751 0.686
O 0.611 0.680 0.522
O 0.698 0.335 0.611
O 0.068 0.173 0.040
O 0.187 0.234 0.360
O 0.980 0.396 0.974
O 0.616 0.535 0.712
O 0.413 0.279 0.099
O 0.088 0.470 0.573
O 0.157 0.252 0.719
O 0.208 0.285 0.519
O 0.445 0.303 0.895
O 0.640 0.292 0.400
O 0.861 0.351 0.199
Zn has 4 or 5 O at 1.84–2.24 Å; B has 4 O at 1.42–1.55 Å; P has 4 O at 1.48–1.63 Å.
By those neighbours, the Zn polyhedra share corners and edges with one another and form isolated groups; no two B share an anion; no two P share an anion. All the bonds between cations and anions together form a three-dimensional network.

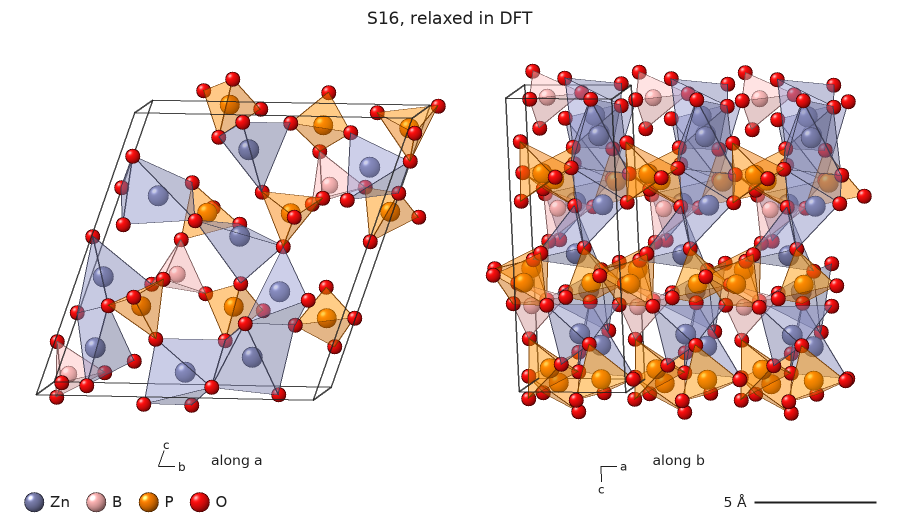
S16, relaxed in DFT, seen along a (left) and along b (right), with its conventional cell outlined. Polyhedra are drawn round Zn, B and P.

Volume 11.16 Å³/atom. Energy +8.0 meV/atom above DFT's lowest, where the learned potential had +9.4 above its own lowest of these.
On the final k-mesh, 5×2×2, the largest force is 0.029 eV/Å.
The gap is 4.17 eV, and the smallest direct one 4.49 eV.
The valence top lies at k = (0.400, 0.000, 0.500) in the calculated cell's axes, and is 79% O p and 18% Zn d. Its inverse masses along x, y and z are 0.55, 0.02 and 0.01 per electron mass.
The conduction bottom lies at k = (0.000, 0.000, 0.000) in the calculated cell's axes, and is 46% Zn s, 38% O s, 6% O p and 6% P s. Its inverse masses along x, y and z are 1.94, 1.92 and 2.09 per electron mass.
The relaxation and the bands in r²SCAN+rVV10 took 3275 s on 16 CPU cores (AMD EPYC).
In our DFT code, on that code's own k-mesh, r²SCAN without rVV10 gives a gap of 4.19 eV and the hybrid with 35.3% exact exchange 7.68 eV. That share is 1/ε∞, with ε∞ = 2.83 from r²SCAN's linear response for S1, since this one's own ε∞ wasn't calculated. Adding the shift gives 7.65 eV.
The density of states per eV and atom, smeared by 0.1 eV, against the energy in eV from the valence top. An orbital's share counts only what lies in the atoms' spheres. Energies with no states are left out. Columns: total, O p, Zn s, Zn d.
-8.0: 0.20 0.10 0.01 0.01
-7.8: 0.29 0.15 0.01 0.02
-7.6: 0.33 0.17 0.01 0.03
-7.4: 0.33 0.17 0.01 0.03
-7.2: 0.37 0.19 0.01 0.05
-7.0: 0.36 0.17 0.01 0.05
-6.8: 0.49 0.23 0.01 0.09
-6.6: 0.41 0.19 0.01 0.09
-6.4: 0.48 0.21 0.01 0.12
-6.2: 0.46 0.20 0.01 0.13
-6.0: 0.38 0.16 0.01 0.12
-5.8: 0.39 0.13 0.01 0.17
-5.6: 0.61 0.20 0.01 0.26
-5.4: 0.86 0.25 0.01 0.43
-5.2: 1.05 0.27 0.01 0.59
-5.0: 0.99 0.22 0.01 0.60
-4.8: 0.98 0.23 0.01 0.57
-4.6: 0.99 0.23 0.01 0.59
-4.4: 1.09 0.24 0.01 0.66
-4.2: 0.98 0.24 0.01 0.56
-4.0: 0.89 0.25 0.01 0.46
-3.8: 0.70 0.24 0.00 0.31
-3.6: 0.69 0.27 0.01 0.25
-3.4: 0.64 0.28 0.00 0.20
-3.2: 0.63 0.30 0.00 0.17
-3.0: 0.66 0.34 0.00 0.15
-2.8: 0.71 0.38 0.00 0.14
-2.6: 0.71 0.40 0.00 0.13
-2.4: 0.78 0.46 0.00 0.12
-2.2: 0.76 0.46 0.00 0.10
-2.0: 0.72 0.45 0.00 0.10
-1.8: 0.70 0.45 0.00 0.09
-1.6: 0.70 0.47 0.00 0.07
-1.4: 0.62 0.42 0.00 0.06
-1.2: 0.65 0.45 0.00 0.06
-1.0: 0.74 0.52 0.00 0.07
-0.8: 0.61 0.43 0.00 0.06
-0.6: 0.41 0.29 0.00 0.03
-0.4: 0.29 0.21 0.00 0.02
-0.2: 0.10 0.07 0.00 0.01
0.0: 0.06 0.04 0.00 0.01
0.2: 0.01 0.01 0.00 0.00
4.2: 0.01 0.00 0.00 0.00
4.6: 0.03 0.00 0.01 0.00
4.8: 0.04 0.00 0.01 0.00
5.0: 0.05 0.01 0.01 0.00
5.2: 0.04 0.00 0.01 0.00
5.4: 0.04 0.01 0.01 0.00
5.6: 0.13 0.02 0.04 0.00
5.8: 0.13 0.02 0.04 0.00
6.0: 0.09 0.01 0.03 0.00
6.2: 0.13 0.02 0.04 0.00
6.4: 0.17 0.03 0.05 0.00
6.6: 0.15 0.02 0.05 0.00
6.8: 0.15 0.02 0.05 0.00
7.0: 0.11 0.02 0.04 0.00
7.2: 0.11 0.02 0.03 0.00
7.4: 0.13 0.02 0.04 0.00
7.6: 0.15 0.02 0.03 0.00
7.8: 0.11 0.01 0.01 0.00
8.0: 0.12 0.01 0.01 0.00
8.2: 0.24 0.03 0.01 0.00
8.4: 0.28 0.03 0.01 0.00
8.6: 0.34 0.04 0.01 0.00
8.8: 0.43 0.06 0.01 0.00
9.0: 0.45 0.06 0.01 0.00
9.2: 0.50 0.07 0.01 0.01
9.4: 0.47 0.07 0.01 0.00
9.6: 0.46 0.08 0.01 0.00
9.8: 0.42 0.07 0.01 0.00
10.0: 0.49 0.09 0.01 0.01
10.2: 0.46 0.08 0.01 0.01
10.4: 0.47 0.09 0.01 0.01
10.6: 0.46 0.09 0.01 0.01
10.8: 0.46 0.09 0.01 0.01
11.0: 0.43 0.09 0.01 0.01
11.2: 0.47 0.10 0.01 0.01
11.4: 0.43 0.09 0.01 0.01
11.6: 0.38 0.08 0.01 0.01
11.8: 0.34 0.07 0.01 0.01
12.0: 0.38 0.08 0.01 0.01

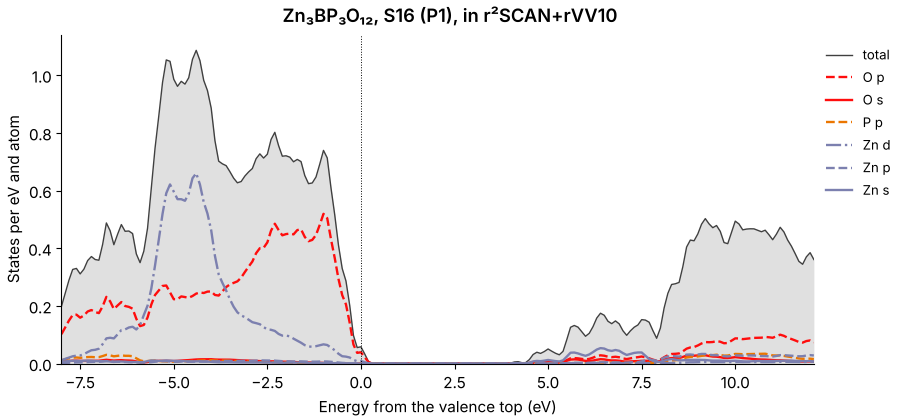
Density of states of S16, smeared by 0.1 eV. The gap on the k-mesh is 4.17 eV. The valence top has most weight on O p, and the conduction bottom on Zn s. No bands along a path were calculated for this cell of 57 atoms.

S17, an ordered state, has 57 atoms in the cell that was calculated.
Its relaxation, from the learned potential's structure, with the volume in Å³/atom, the pressure in GPa, the largest force in eV/Å and the energy in meV/atom above the last step's:
11.118 +0.92 0.387 +0.73
11.045 -0.12 0.083 +0.08
11.055 -0.11 0.088 +0.07
11.057 +0.01 0.031 0.00
Relaxed:
P1; a 4.502, b 12.104, c 12.486, α 106.9, β 98.8, γ 98.4
Zn 0.837 0.806 0.141
Zn 0.784 0.309 0.149
Zn 0.721 0.538 0.017
Zn 0.476 0.162 0.865
Zn 0.637 0.647 0.785
Zn 0.554 0.882 0.709
Zn 0.904 0.431 0.470
Zn 0.329 0.938 0.474
Zn 0.198 0.172 0.424
B 0.301 0.955 0.060
B 0.767 0.289 0.727
B 0.633 0.609 0.370
P 0.791 0.032 0.981
P 0.229 0.713 0.955
P 0.111 0.349 0.954
P 0.255 0.380 0.662
P 0.943 0.071 0.630
P 0.916 0.709 0.587
P 0.121 0.674 0.283
P 0.358 0.370 0.317
P 0.598 0.023 0.280
O 0.925 0.621 0.914
O 0.830 0.283 0.846
O 0.118 0.008 0.989
O 0.936 0.402 0.049
O 0.971 0.660 0.159
O 0.274 0.254 0.973
O 0.474 0.685 0.035
O 0.341 0.736 0.854
O 0.131 0.828 0.032
O 0.321 0.446 0.933
O 0.605 0.947 0.030
O 0.765 0.157 0.040
O 0.676 0.964 0.600
O 0.679 0.703 0.478
O 0.441 0.297 0.705
O 0.755 0.745 0.692
O 0.647 0.008 0.854
O 0.011 0.592 0.577
O 0.162 0.073 0.734
O 0.089 0.062 0.525
O 0.789 0.180 0.646
O 0.174 0.813 0.603
O 0.976 0.389 0.722
O 0.452 0.497 0.684
O 0.015 0.365 0.312
O 0.328 0.016 0.178
O 0.422 0.628 0.279
O 0.455 0.048 0.386
O 0.113 0.322 0.534
O 0.684 0.902 0.257
O 0.493 0.299 0.388
O 0.410 0.340 0.197
O 0.525 0.498 0.393
O 0.860 0.121 0.291
O 0.919 0.593 0.330
O 0.159 0.801 0.350
Zn has 4 or 5 O at 1.86–2.21 Å; B has 4 O at 1.42–1.52 Å; P has 4 O at 1.49–1.62 Å.
By those neighbours, the Zn polyhedra share corners and edges with one another and form sheets; no two B share an anion; no two P share an anion. All the bonds between cations and anions together form a three-dimensional network.

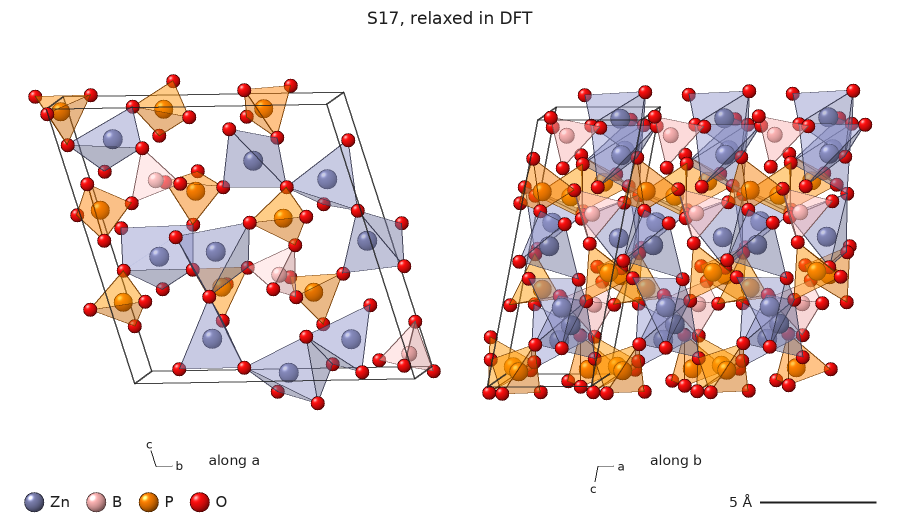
S17, relaxed in DFT, seen along a (left) and along b (right), with its conventional cell outlined. Polyhedra are drawn round Zn, B and P.

Volume 11.06 Å³/atom. Energy +8.1 meV/atom above DFT's lowest, where the learned potential had +9.5 above its own lowest of these.
On the final k-mesh, 5×2×2, the largest force is 0.032 eV/Å.
The gap is 4.35 eV, and the smallest direct one 4.45 eV.
The valence top lies at k = (0.400, 0.500, 0.000) in the calculated cell's axes, and is 90% O p and 8% Zn d. Its inverse masses along x, y and z are 0.12, 0.02 and 0.01 per electron mass.
The conduction bottom lies at k = (0.000, 0.000, 0.000) in the calculated cell's axes, and is 47% Zn s, 38% O s, 6% O p and 6% P s. Its inverse masses along x, y and z are 2.03, 2.05 and 2.00 per electron mass.
The relaxation and the bands in r²SCAN+rVV10 took 7424 s on 16 CPU cores (Intel(R) Xeon(R) Processor).
In our DFT code, on that code's own k-mesh, r²SCAN without rVV10 gives a gap of 4.42 eV and the hybrid with 35.3% exact exchange 7.91 eV. That share is 1/ε∞, with ε∞ = 2.83 from r²SCAN's linear response for S1, since this one's own ε∞ wasn't calculated. Adding the shift gives 7.84 eV.
The density of states per eV and atom, smeared by 0.1 eV, against the energy in eV from the valence top. An orbital's share counts only what lies in the atoms' spheres. Energies with no states are left out. Columns: total, O p, Zn s, Zn d.
-8.0: 0.20 0.10 0.00 0.01
-7.8: 0.13 0.07 0.00 0.01
-7.6: 0.16 0.08 0.01 0.01
-7.4: 0.33 0.17 0.01 0.02
-7.2: 0.32 0.16 0.01 0.03
-7.0: 0.43 0.22 0.01 0.04
-6.8: 0.47 0.24 0.01 0.06
-6.6: 0.46 0.22 0.01 0.08
-6.4: 0.51 0.24 0.01 0.10
-6.2: 0.50 0.23 0.01 0.11
-6.0: 0.44 0.19 0.00 0.11
-5.8: 0.35 0.15 0.00 0.09
-5.6: 0.43 0.17 0.01 0.15
-5.4: 0.66 0.22 0.01 0.31
-5.2: 0.78 0.23 0.01 0.41
-5.0: 0.77 0.21 0.01 0.41
-4.8: 0.83 0.20 0.01 0.48
-4.6: 1.08 0.22 0.01 0.68
-4.4: 1.22 0.22 0.01 0.83
-4.2: 1.00 0.21 0.01 0.62
-4.0: 0.90 0.22 0.01 0.51
-3.8: 0.90 0.25 0.01 0.47
-3.6: 0.81 0.27 0.01 0.35
-3.4: 0.75 0.29 0.00 0.27
-3.2: 0.66 0.28 0.00 0.21
-3.0: 0.61 0.28 0.00 0.17
-2.8: 0.63 0.32 0.00 0.14
-2.6: 0.67 0.36 0.00 0.13
-2.4: 0.73 0.41 0.00 0.13
-2.2: 0.74 0.43 0.00 0.12
-2.0: 0.68 0.41 0.00 0.10
-1.8: 0.68 0.42 0.00 0.09
-1.6: 0.73 0.47 0.00 0.09
-1.4: 0.73 0.49 0.00 0.07
-1.2: 0.69 0.48 0.00 0.06
-1.0: 0.70 0.49 0.00 0.06
-0.8: 0.71 0.50 0.00 0.06
-0.6: 0.71 0.51 0.00 0.06
-0.4: 0.57 0.41 0.00 0.05
-0.2: 0.25 0.18 0.00 0.02
0.0: 0.13 0.09 0.00 0.01
0.2: 0.01 0.01 0.00 0.00
4.4: 0.01 0.00 0.00 0.00
4.6: 0.01 0.00 0.00 0.00
4.8: 0.02 0.00 0.01 0.00
5.0: 0.05 0.00 0.01 0.00
5.2: 0.04 0.00 0.01 0.00
5.4: 0.04 0.01 0.01 0.00
5.6: 0.04 0.01 0.01 0.00
5.8: 0.06 0.01 0.02 0.00
6.0: 0.13 0.02 0.04 0.00
6.2: 0.14 0.02 0.04 0.00
6.4: 0.15 0.02 0.05 0.00
6.6: 0.12 0.02 0.04 0.00
6.8: 0.14 0.02 0.04 0.00
7.0: 0.16 0.03 0.05 0.00
7.2: 0.16 0.03 0.05 0.00
7.4: 0.12 0.02 0.04 0.00
7.6: 0.12 0.02 0.03 0.00
7.8: 0.09 0.01 0.02 0.00
8.0: 0.18 0.02 0.01 0.00
8.2: 0.16 0.02 0.01 0.00
8.4: 0.21 0.03 0.01 0.00
8.6: 0.27 0.03 0.01 0.00
8.8: 0.36 0.04 0.01 0.00
9.0: 0.34 0.04 0.01 0.00
9.2: 0.36 0.05 0.01 0.00
9.4: 0.43 0.06 0.01 0.01
9.6: 0.50 0.08 0.01 0.01
9.8: 0.46 0.07 0.01 0.01
10.0: 0.44 0.07 0.01 0.01
10.2: 0.48 0.08 0.01 0.01
10.4: 0.49 0.09 0.01 0.01
10.6: 0.48 0.09 0.01 0.01
10.8: 0.48 0.09 0.01 0.01
11.0: 0.46 0.09 0.01 0.01
11.2: 0.48 0.10 0.01 0.01
11.4: 0.44 0.09 0.01 0.01
11.6: 0.42 0.09 0.01 0.01
11.8: 0.41 0.09 0.01 0.01
12.0: 0.34 0.07 0.01 0.01
12.2: 0.35 0.07 0.01 0.01

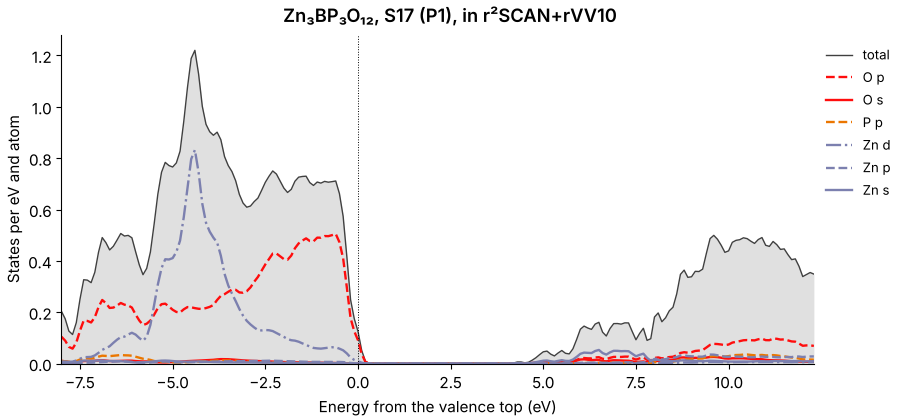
Density of states of S17, smeared by 0.1 eV. The gap on the k-mesh is 4.35 eV. The valence top has most weight on O p, and the conduction bottom on Zn s. No bands along a path were calculated for this cell of 57 atoms.

S18, an ordered state, has 38 atoms in the cell that was calculated.
Its relaxation, from the learned potential's structure, with the volume in Å³/atom, the pressure in GPa, the largest force in eV/Å and the energy in meV/atom above the last step's:
11.300 +0.90 0.359 +1.12
11.075 +1.83 0.351 +0.72
11.166 -0.45 0.093 +0.17
11.184 -0.21 0.060 +0.12
11.157 -0.01 0.028 0.00
Relaxed:
Cc; a 7.204, b 13.905, c 8.647, α 90.0, β 101.8, γ 90.0
Zn 4a 0.970 0.480 0.320
Zn 4a 0.325 0.216 0.482
Zn 4a 0.688 0.301 0.348
B 4a 0.846 0.003 0.034
P 4a 0.064 0.029 0.320
P 4a 0.198 0.335 0.147
P 4a 0.579 0.145 0.106
O 4a 0.949 0.308 0.471
O 4a 0.660 0.054 0.023
O 4a 0.885 0.008 0.876
O 4a 0.607 0.242 0.526
O 4a 0.705 0.444 0.328
O 4a 0.496 0.106 0.242
O 4a 0.019 0.388 0.171
O 4a 0.328 0.294 0.292
O 4a 0.325 0.402 0.070
O 4a 0.739 0.218 0.170
O 4a 0.993 0.053 0.143
O 4a 0.157 0.111 0.414
Zn has 4 O at 1.90–2.06 Å; B has 4 O at 1.44–1.51 Å; P has 4 O at 1.49–1.61 Å.
By those neighbours, the Zn polyhedra share corners with one another and form chains; no two B share an anion; no two P share an anion. All the bonds between cations and anions together form a three-dimensional network.

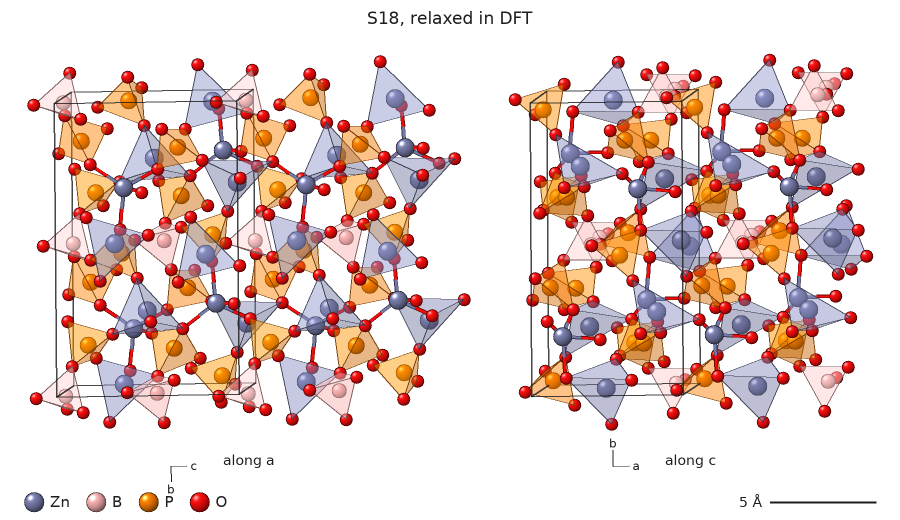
S18, relaxed in DFT, seen along a (left) and along c (right), with its conventional cell outlined. Polyhedra are drawn round Zn, B and P where four to nine neighbours enclose it.

Volume 11.16 Å³/atom. Energy +10.0 meV/atom above DFT's lowest, where the learned potential had +9.6 above its own lowest of these.
On the final k-mesh, 4×4×3, the largest force is 0.031 eV/Å.
The gap is 4.59 eV, and the smallest direct one 4.72 eV.
The valence top lies at k = (0.500, 0.000, 0.000) in the calculated cell's axes, and is 83% O p and 15% Zn d. Its inverse masses along x, y and z are 0.30, 0.30 and 0.22 per electron mass.
The conduction bottom lies at k = (0.000, 0.000, 0.000) in the calculated cell's axes, and is 46% Zn s, 39% O s, 6% P s and 5% O p. Its inverse masses along x, y and z are 1.97, 2.13 and 1.95 per electron mass.
The relaxation and the bands in r²SCAN+rVV10 took 2567 s on 16 CPU cores (AMD EPYC).
In our DFT code, on that code's own k-mesh, r²SCAN without rVV10 gives a gap of 4.71 eV and the hybrid with 35.3% exact exchange 8.23 eV. That share is 1/ε∞, with ε∞ = 2.83 from r²SCAN's linear response for S1, since this one's own ε∞ wasn't calculated. Adding the shift gives 8.11 eV.
The density of states per eV and atom, smeared by 0.1 eV, against the energy in eV from the valence top. An orbital's share counts only what lies in the atoms' spheres. Energies with no states are left out. Columns: total, O p, Zn s, Zn d.
-8.0: 0.15 0.07 0.00 0.01
-7.8: 0.22 0.11 0.01 0.01
-7.6: 0.12 0.06 0.00 0.01
-7.4: 0.15 0.08 0.00 0.01
-7.2: 0.44 0.23 0.01 0.03
-7.0: 0.54 0.28 0.01 0.05
-6.8: 0.31 0.16 0.01 0.03
-6.6: 0.31 0.16 0.01 0.04
-6.4: 0.51 0.24 0.02 0.09
-6.2: 0.71 0.33 0.01 0.14
-6.0: 0.55 0.25 0.01 0.13
-5.8: 0.49 0.21 0.01 0.13
-5.6: 0.24 0.10 0.00 0.07
-5.4: 0.33 0.12 0.01 0.13
-5.2: 0.56 0.20 0.01 0.25
-5.0: 0.71 0.21 0.01 0.39
-4.8: 0.80 0.21 0.01 0.45
-4.6: 0.69 0.16 0.01 0.41
-4.4: 0.86 0.20 0.00 0.50
-4.2: 1.24 0.23 0.01 0.83
-4.0: 1.22 0.21 0.01 0.83
-3.8: 0.87 0.20 0.00 0.50
-3.6: 0.88 0.24 0.00 0.45
-3.4: 0.83 0.28 0.00 0.36
-3.2: 0.74 0.29 0.00 0.27
-3.0: 0.72 0.30 0.00 0.24
-2.8: 0.65 0.29 0.00 0.19
-2.6: 0.58 0.28 0.00 0.14
-2.4: 0.66 0.34 0.00 0.13
-2.2: 0.74 0.41 0.00 0.14
-2.0: 0.82 0.47 0.00 0.13
-1.8: 0.83 0.50 0.00 0.13
-1.6: 0.64 0.40 0.00 0.09
-1.4: 0.74 0.48 0.00 0.09
-1.2: 0.63 0.42 0.00 0.07
-1.0: 0.67 0.45 0.00 0.06
-0.8: 0.76 0.53 0.00 0.06
-0.6: 0.86 0.62 0.00 0.06
-0.4: 0.75 0.54 0.00 0.05
-0.2: 0.45 0.31 0.00 0.05
0.0: 0.27 0.18 0.00 0.04
0.2: 0.01 0.01 0.00 0.00
4.8: 0.01 0.00 0.00 0.00
5.0: 0.04 0.00 0.01 0.00
5.2: 0.03 0.00 0.01 0.00
5.4: 0.03 0.00 0.01 0.00
5.6: 0.05 0.01 0.01 0.00
5.8: 0.08 0.01 0.02 0.00
6.0: 0.09 0.01 0.02 0.00
6.2: 0.09 0.01 0.03 0.00
6.4: 0.10 0.02 0.03 0.00
6.6: 0.12 0.02 0.03 0.00
6.8: 0.16 0.03 0.05 0.00
7.0: 0.18 0.03 0.06 0.00
7.2: 0.18 0.03 0.06 0.00
7.4: 0.10 0.02 0.04 0.00
7.6: 0.17 0.03 0.06 0.00
7.8: 0.12 0.02 0.04 0.00
8.0: 0.02 0.00 0.01 0.00
8.2: 0.01 0.00 0.00 0.00
8.4: 0.11 0.01 0.00 0.00
8.6: 0.27 0.03 0.01 0.00
8.8: 0.32 0.04 0.01 0.00
9.0: 0.37 0.05 0.01 0.00
9.2: 0.41 0.06 0.01 0.01
9.4: 0.35 0.05 0.01 0.00
9.6: 0.43 0.06 0.01 0.01
9.8: 0.44 0.07 0.01 0.01
10.0: 0.45 0.07 0.01 0.01
10.2: 0.48 0.08 0.01 0.01
10.4: 0.47 0.08 0.01 0.01
10.6: 0.52 0.10 0.01 0.01
10.8: 0.55 0.11 0.01 0.01
11.0: 0.55 0.11 0.01 0.01
11.2: 0.55 0.11 0.01 0.01
11.4: 0.45 0.09 0.01 0.01
11.6: 0.44 0.09 0.01 0.01
11.8: 0.43 0.08 0.01 0.01
12.0: 0.40 0.08 0.01 0.01
12.2: 0.41 0.08 0.01 0.01
12.4: 0.41 0.08 0.01 0.01
12.6: 0.45 0.09 0.01 0.01

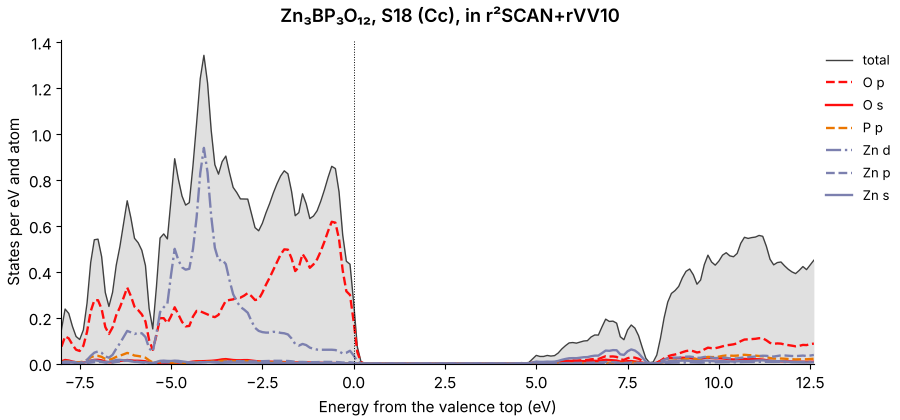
Density of states of S18, smeared by 0.1 eV. The gap on the k-mesh is 4.59 eV. The valence top has most weight on O p, and the conduction bottom on Zn s. No bands along a path were calculated for this cell of 38 atoms.

S19, an ordered state, has 38 atoms in the cell that was calculated.
Relaxed:
P1; a 7.211, b 7.852, c 8.675, α 86.2, β 80.3, γ 63.7
Zn 0.454 0.035 0.694
Zn 0.513 0.577 0.549
Zn 0.016 0.409 0.671
Zn 0.515 0.923 0.192
Zn 0.661 0.416 0.127
Zn 0.166 0.383 0.127
B 0.845 0.012 0.925
B 0.835 0.998 0.430
P 0.072 0.982 0.635
P 0.492 0.340 0.881
P 0.731 0.719 0.906
P 0.038 0.042 0.148
P 0.440 0.287 0.406
P 0.831 0.669 0.397
O 0.261 0.397 0.529
O 0.598 0.777 0.377
O 0.032 0.964 0.991
O 0.831 0.512 0.513
O 0.149 0.124 0.681
O 0.604 0.790 0.773
O 0.386 0.215 0.860
O 0.570 0.415 0.734
O 0.697 0.214 0.963
O 0.949 0.562 0.854
O 0.891 0.981 0.759
O 0.249 0.789 0.609
O 0.358 0.481 0.014
O 0.890 0.805 0.478
O 0.959 0.071 0.492
O 0.618 0.659 0.049
O 0.978 0.258 0.131
O 0.390 0.207 0.269
O 0.735 0.894 0.990
O 0.549 0.415 0.348
O 0.599 0.111 0.494
O 0.973 0.603 0.244
O 0.853 0.025 0.261
O 0.244 0.933 0.200
Zn has 4 or 5 O at 1.89–2.25 Å (uncounted ones from 2.30); B has 4 O at 1.43–1.55 Å; P has 4 O at 1.48–1.62 Å.
By those neighbours, the Zn polyhedra share corners with one another and form chains; no two B share an anion; no two P share an anion. All the bonds between cations and anions together form a three-dimensional network.
Volume 11.42 Å³/atom. Energy +11.1 meV/atom above DFT's lowest, where the learned potential had +9.8 above its own lowest of these.
On the final k-mesh, 4×4×3, the largest force is 0.023 eV/Å.
The gap is 4.63 eV, and the smallest direct one 4.72 eV.
The valence top lies at k = (0.500, 0.500, 0.000) in the calculated cell's axes, and is 85% O p and 12% Zn d. Its inverse masses along x, y and z are 0.09, 0.20 and 0.19 per electron mass.
The conduction bottom lies at k = (0.000, 0.000, 0.000) in the calculated cell's axes, and is 46% Zn s, 38% O s, 7% O p and 5% P s. Its inverse masses along x, y and z are 1.98, 1.97 and 2.04 per electron mass.
The relaxation and the bands in r²SCAN+rVV10 took 5661 s on 16 CPU cores (Intel(R) Xeon(R) Processor).
In our DFT code, on that code's own k-mesh, r²SCAN without rVV10 gives a gap of 4.73 eV and the hybrid with 35.3% exact exchange 8.23 eV. That share is 1/ε∞, with ε∞ = 2.83 from r²SCAN's linear response for S1, since this one's own ε∞ wasn't calculated. Adding the shift gives 8.13 eV.

S2, an ordered state of polymorph S3, has 57 atoms in the cell that was calculated.
Its relaxation, from the learned potential's structure, with the volume in Å³/atom, the pressure in GPa, the largest force in eV/Å and the energy in meV/atom above the last step's:
11.032 +0.91 0.367 +0.70
10.848 +2.08 0.360 +0.82
10.963 -0.09 0.026 0.00
Relaxed:
P1; a 4.493, b 12.188, c 12.211, α 103.9, β 99.0, γ 100.2
Zn 0.844 0.571 0.017
Zn 0.758 0.819 0.934
Zn 0.860 0.288 0.883
Zn 0.190 0.281 0.332
Zn 0.072 0.511 0.260
Zn 0.192 0.961 0.218
Zn 0.562 0.940 0.693
Zn 0.421 0.173 0.559
Zn 0.555 0.655 0.581
B 0.413 0.166 0.003
B 0.750 0.840 0.341
B 0.089 0.513 0.683
P 0.575 0.428 0.756
P 0.471 0.735 0.123
P 0.438 0.387 0.106
P 0.899 0.085 0.078
P 0.800 0.432 0.463
P 0.778 0.072 0.400
P 0.253 0.773 0.433
P 0.172 0.108 0.771
P 0.152 0.747 0.768
O 0.205 0.388 0.003
O 0.232 0.632 0.128
O 0.933 0.959 0.061
O 0.080 0.146 0.003
O 0.747 0.763 0.230
O 0.582 0.278 0.078
O 0.622 0.700 0.017
O 0.349 0.842 0.121
O 0.716 0.492 0.135
O 0.035 0.725 0.872
O 0.268 0.467 0.764
O 0.732 0.440 0.882
O 0.532 0.086 0.308
O 0.553 0.327 0.458
O 0.226 0.644 0.389
O 0.434 0.840 0.361
O 0.076 0.450 0.567
O 0.898 0.959 0.341
O 0.941 0.403 0.355
O 0.683 0.542 0.472
O 0.066 0.172 0.437
O 0.305 0.391 0.214
O 0.552 0.077 0.036
O 0.027 0.145 0.203
O 0.914 0.771 0.681
O 0.966 0.004 0.790
O 0.545 0.306 0.690
O 0.777 0.516 0.708
O 0.452 0.165 0.883
O 0.261 0.636 0.700
O 0.335 0.066 0.672
O 0.007 0.202 0.756
O 0.452 0.844 0.808
O 0.660 0.058 0.507
O 0.939 0.808 0.431
O 0.425 0.806 0.559
Zn has 4 or 5 O at 1.90–2.25 Å; B has 4 O at 1.43–1.51 Å; P has 4 O at 1.49–1.62 Å.
By those neighbours, the Zn polyhedra share corners and edges with one another and form chains; no two B share an anion; no two P share an anion. All the bonds between cations and anions together form a three-dimensional network.

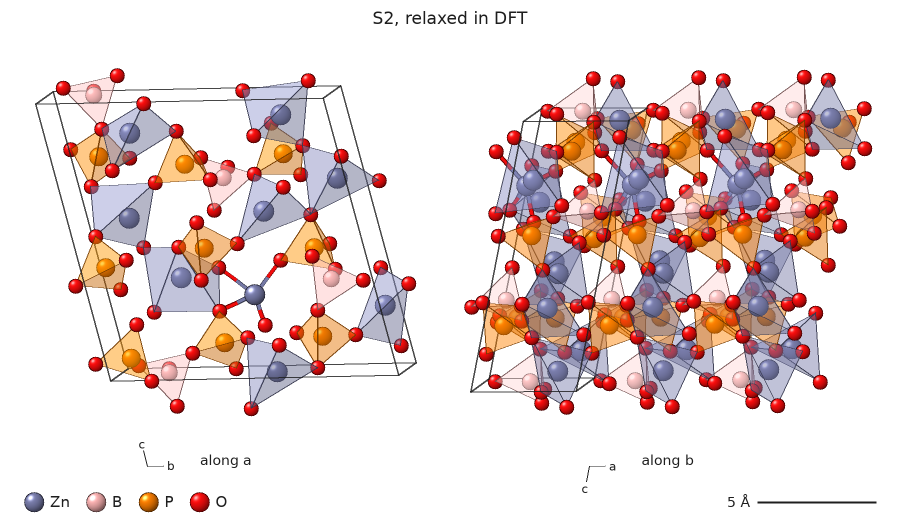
S2, relaxed in DFT, seen along a (left) and along b (right), with its conventional cell outlined. Polyhedra are drawn round Zn, B and P where four to nine neighbours enclose it.

Volume 10.96 Å³/atom. Energy +0.7 meV/atom above DFT's lowest, where the learned potential had +2.3 above its own lowest of these.
On the final k-mesh, 5×2×2, the largest force is 0.025 eV/Å.
The gap is 4.44 eV, and the smallest direct one 4.65 eV.
The valence top lies at k = (0.400, 0.500, 0.500) in the calculated cell's axes, and is 87% O p and 11% Zn d. Its inverse masses along x, y and z are 0.27, 0.02 and 0.02 per electron mass.
The conduction bottom lies at k = (0.000, 0.000, 0.000) in the calculated cell's axes, and is 49% Zn s, 37% O s, 5% O p and 5% P s. Its inverse masses along x, y and z are 2.03, 2.09 and 2.14 per electron mass.
The relaxation and the bands in r²SCAN+rVV10 took 2899 s on 16 CPU cores (AMD EPYC).
In our DFT code, on that code's own k-mesh, r²SCAN without rVV10 gives a gap of 4.50 eV and the hybrid with 35.3% exact exchange 8.01 eV. That share is 1/ε∞, with ε∞ = 2.83 from r²SCAN's linear response for S1, since this one's own ε∞ wasn't calculated. Adding the shift gives 7.95 eV.
The density of states per eV and atom, smeared by 0.1 eV, against the energy in eV from the valence top. An orbital's share counts only what lies in the atoms' spheres. Energies with no states are left out. Columns: total, O p, Zn s, Zn d.
-8.0: 0.14 0.08 0.00 0.00
-7.8: 0.10 0.05 0.00 0.00
-7.6: 0.09 0.05 0.00 0.01
-7.4: 0.21 0.11 0.01 0.02
-7.2: 0.43 0.22 0.02 0.04
-7.0: 0.31 0.16 0.01 0.03
-6.8: 0.27 0.14 0.01 0.02
-6.6: 0.47 0.23 0.01 0.06
-6.4: 0.54 0.26 0.01 0.10
-6.2: 0.53 0.24 0.01 0.11
-6.0: 0.48 0.21 0.01 0.12
-5.8: 0.40 0.17 0.00 0.11
-5.6: 0.38 0.15 0.00 0.12
-5.4: 0.50 0.17 0.01 0.23
-5.2: 0.66 0.20 0.01 0.33
-5.0: 0.83 0.24 0.01 0.43
-4.8: 1.00 0.25 0.01 0.57
-4.6: 1.08 0.24 0.01 0.65
-4.4: 1.10 0.22 0.01 0.70
-4.2: 0.99 0.20 0.01 0.63
-4.0: 0.99 0.23 0.01 0.58
-3.8: 1.04 0.27 0.01 0.57
-3.6: 0.87 0.27 0.01 0.41
-3.4: 0.76 0.27 0.01 0.31
-3.2: 0.66 0.27 0.00 0.23
-3.0: 0.63 0.30 0.00 0.17
-2.8: 0.60 0.30 0.00 0.13
-2.6: 0.72 0.39 0.00 0.14
-2.4: 0.72 0.40 0.00 0.13
-2.2: 0.69 0.40 0.00 0.11
-2.0: 0.75 0.45 0.00 0.11
-1.8: 0.75 0.46 0.00 0.10
-1.6: 0.66 0.42 0.00 0.09
-1.4: 0.68 0.45 0.00 0.07
-1.2: 0.68 0.46 0.00 0.06
-1.0: 0.68 0.47 0.00 0.06
-0.8: 0.67 0.47 0.00 0.06
-0.6: 0.74 0.53 0.00 0.06
-0.4: 0.61 0.44 0.00 0.05
-0.2: 0.39 0.28 0.00 0.03
0.0: 0.16 0.11 0.00 0.01
0.2: 0.01 0.01 0.00 0.00
4.4: 0.01 0.00 0.00 0.00
4.8: 0.01 0.00 0.00 0.00
5.0: 0.04 0.00 0.01 0.00
5.2: 0.05 0.01 0.01 0.00
5.4: 0.02 0.00 0.01 0.00
5.6: 0.05 0.01 0.01 0.00
5.8: 0.04 0.01 0.01 0.00
6.0: 0.10 0.01 0.03 0.00
6.2: 0.18 0.03 0.06 0.00
6.4: 0.13 0.02 0.05 0.00
6.6: 0.15 0.02 0.05 0.00
6.8: 0.17 0.03 0.06 0.00
7.0: 0.16 0.03 0.05 0.00
7.2: 0.11 0.02 0.03 0.00
7.4: 0.11 0.02 0.04 0.00
7.6: 0.09 0.02 0.03 0.00
7.8: 0.11 0.02 0.03 0.00
8.0: 0.09 0.01 0.02 0.00
8.2: 0.16 0.02 0.01 0.00
8.4: 0.16 0.02 0.01 0.00
8.6: 0.20 0.02 0.01 0.00
8.8: 0.28 0.04 0.01 0.00
9.0: 0.41 0.05 0.01 0.00
9.2: 0.43 0.06 0.01 0.00
9.4: 0.47 0.07 0.01 0.01
9.6: 0.47 0.07 0.01 0.01
9.8: 0.45 0.07 0.01 0.01
10.0: 0.42 0.07 0.01 0.01
10.2: 0.41 0.07 0.01 0.01
10.4: 0.46 0.08 0.01 0.01
10.6: 0.51 0.10 0.01 0.01
10.8: 0.50 0.10 0.01 0.01
11.0: 0.48 0.10 0.01 0.01
11.2: 0.47 0.10 0.01 0.01
11.4: 0.47 0.10 0.01 0.01
11.6: 0.43 0.09 0.01 0.01
11.8: 0.42 0.09 0.01 0.01
12.0: 0.42 0.09 0.01 0.01
12.2: 0.40 0.08 0.01 0.01
12.4: 0.33 0.07 0.01 0.01

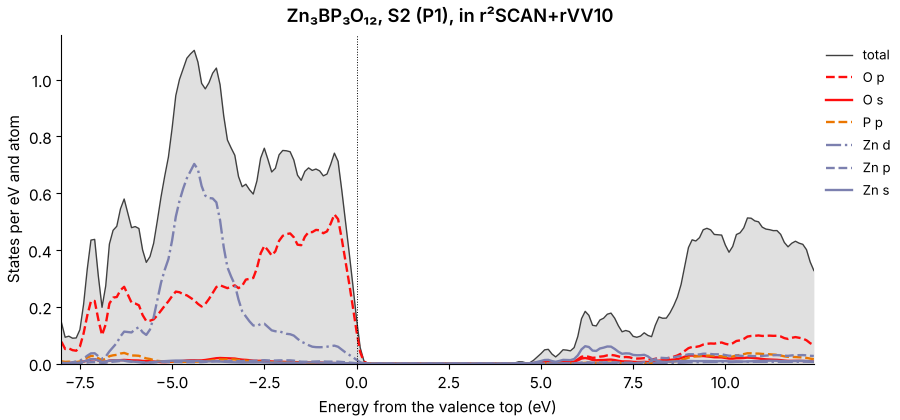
Density of states of S2, smeared by 0.1 eV. The gap on the k-mesh is 4.44 eV. The valence top has most weight on O p, and the conduction bottom on Zn s. No bands along a path were calculated for this cell of 57 atoms.

S3, an ordered state, has 19 atoms in the cell that was calculated.
Its relaxation, from the learned potential's structure, with the volume in Å³/atom, the pressure in GPa, the largest force in eV/Å and the energy in meV/atom above the last step's:
11.112 +0.87 0.349 +0.81
10.890 +2.30 0.351 +1.00
11.024 -0.24 0.032 +0.02
11.002 +0.08 0.016 0.00
Relaxed:
P1; a 4.499, b 6.615, c 7.875, α 67.1, β 89.0, γ 76.3
Zn 0.625 0.429 0.103
Zn 0.738 0.502 0.489
Zn 0.793 0.924 0.630
B 0.193 0.090 0.061
P 0.778 0.851 0.065
P 0.236 0.156 0.382
P 0.247 0.446 0.763
O 0.987 0.180 0.514
O 0.078 0.260 0.881
O 0.098 0.884 0.095
O 0.357 0.549 0.884
O 0.755 0.626 0.219
O 0.991 0.626 0.615
O 0.389 0.349 0.320
O 0.459 0.924 0.468
O 0.049 0.180 0.200
O 0.497 0.342 0.670
O 0.531 0.048 0.088
O 0.724 0.835 0.885
Zn has 4 O at 1.90–2.12 Å; B has 4 O at 1.43–1.51 Å; P has 4 O at 1.50–1.61 Å.
By those neighbours, the Zn polyhedra share corners with one another and form chains; no two B share an anion; no two P share an anion. All the bonds between cations and anions together form a three-dimensional network.

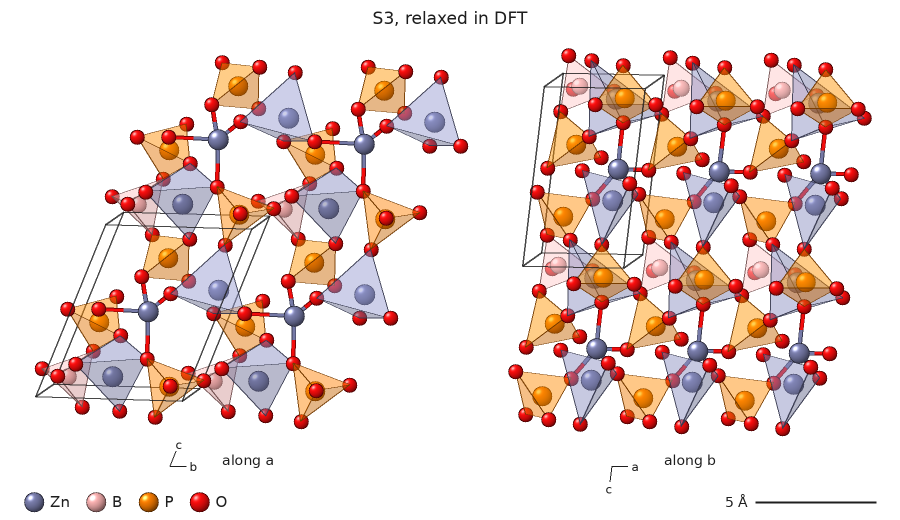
S3, relaxed in DFT, seen along a (left) and along b (right), with its conventional cell outlined. Polyhedra are drawn round Zn, B and P where four to nine neighbours enclose it.

Volume 11.00 Å³/atom. Energy +1.3 meV/atom above DFT's lowest, where the learned potential had +2.6 above its own lowest of these.
On the final k-mesh, 5×4×3, the largest force is 0.017 eV/Å.
The gap is 4.60 eV, and the smallest direct one 4.80 eV.
The valence top lies at X, and is 92% O p and 6% Zn d. Its inverse masses along x, y and z are 0.30, 0.04 and 0.23 per electron mass.
The conduction bottom lies at Γ, and is 48% Zn s, 38% O s, 5% P s and 5% O p. Its inverse masses along x, y and z are 2.00, 2.03 and 2.33 per electron mass.
The relaxation and the bands in r²SCAN+rVV10 took 856 s on 16 CPU cores (AMD EPYC).
In our DFT code, on that code's own k-mesh, r²SCAN without rVV10 gives a gap of 4.68 eV and the hybrid with 35.3% exact exchange 8.18 eV. That share is 1/ε∞, with ε∞ = 2.83 from r²SCAN's linear response for S1, since this one's own ε∞ wasn't calculated. Adding the shift gives 8.10 eV.
The bands nearest the valence top, in eV from it:
Γ: -1.13 -1.07 -0.88 -0.81 -0.74 -0.57 -0.35 -0.18 4.62 7.04 7.72 8.47 9.15 9.33 9.42 9.52
X: -1.07 -0.91 -0.69 -0.64 -0.40 -0.36 -0.13 0.02 6.59 6.72 7.61 8.15 9.24 9.57 9.69 9.81
Y: -1.34 -1.04 -0.96 -0.81 -0.69 -0.52 -0.23 -0.22 5.74 6.04 7.37 8.71 9.19 9.41 9.47 9.81
Z: -1.20 -1.03 -0.86 -0.74 -0.72 -0.58 -0.28 -0.13 5.99 6.35 7.46 8.52 8.85 8.95 9.22 9.45
R_2: -1.15 -0.99 -0.85 -0.61 -0.44 -0.21 -0.14 -0.05 6.43 7.04 7.56 8.75 8.84 9.15 9.51 9.80
T_2: -1.30 -1.15 -0.95 -0.67 -0.61 -0.57 -0.34 -0.15 6.05 6.59 7.07 8.29 8.78 9.27 9.40 9.57
U_2: -1.08 -0.96 -0.87 -0.75 -0.51 -0.23 -0.11 0.00 6.66 6.82 7.57 8.73 8.78 9.36 9.58 9.73
V_2: -1.02 -0.90 -0.81 -0.58 -0.50 -0.28 -0.19 -0.04 6.37 7.14 7.69 8.25 9.17 9.22 9.54 9.90
0.5 of the way from Γ to X: -1.15 -1.01 -0.85 -0.73 -0.55 -0.42 -0.26 -0.08 5.45 6.89 7.74 8.50 9.15 9.38 9.57 9.73
0.5 of the way from Y to Γ: -1.25 -1.05 -0.94 -0.78 -0.73 -0.53 -0.31 -0.19 5.01 6.72 7.55 8.54 9.16 9.35 9.53 9.65
0.5 of the way from Γ to Z: -1.22 -1.04 -0.87 -0.78 -0.73 -0.54 -0.35 -0.15 5.12 6.94 7.57 8.54 8.84 9.15 9.23 9.59
0.5 of the way from R_2 to Γ: -1.18 -1.11 -0.96 -0.71 -0.50 -0.36 -0.24 -0.11 5.70 6.78 7.62 8.56 8.96 9.37 9.69 9.79
0.5 of the way from Γ to T_2: -1.20 -1.14 -0.90 -0.69 -0.66 -0.61 -0.32 -0.20 5.14 7.02 7.42 8.54 8.74 9.19 9.48 9.56
0.5 of the way from U_2 to Γ: -1.20 -1.06 -0.92 -0.72 -0.49 -0.45 -0.25 -0.08 5.55 6.93 7.62 8.59 9.01 9.42 9.55 9.76
0.5 of the way from Γ to V_2: -1.19 -1.00 -0.80 -0.70 -0.63 -0.41 -0.24 -0.13 5.59 6.88 7.60 8.60 9.09 9.44 9.59 9.69
The density of states per eV and atom, smeared by 0.1 eV, against the energy in eV from the valence top. An orbital's share counts only what lies in the atoms' spheres. Energies with no states are left out. Columns: total, O p, Zn s, Zn d.
-8.0: 0.28 0.15 0.00 0.01
-7.8: 0.10 0.05 0.00 0.00
-7.6: 0.09 0.05 0.00 0.00
-7.4: 0.09 0.05 0.00 0.01
-7.2: 0.28 0.14 0.01 0.02
-7.0: 0.47 0.24 0.02 0.04
-6.8: 0.26 0.13 0.01 0.02
-6.6: 0.42 0.21 0.01 0.05
-6.4: 0.45 0.22 0.01 0.07
-6.2: 0.52 0.25 0.01 0.10
-6.0: 0.50 0.23 0.01 0.11
-5.8: 0.49 0.21 0.01 0.13
-5.6: 0.59 0.25 0.00 0.17
-5.4: 0.14 0.06 0.00 0.05
-5.2: 0.47 0.15 0.01 0.21
-5.0: 0.86 0.26 0.01 0.44
-4.8: 0.91 0.25 0.01 0.50
-4.6: 1.01 0.24 0.01 0.59
-4.4: 1.02 0.23 0.01 0.61
-4.2: 1.12 0.21 0.01 0.74
-4.0: 1.23 0.23 0.01 0.81
-3.8: 0.90 0.23 0.01 0.49
-3.6: 0.89 0.26 0.01 0.43
-3.4: 0.79 0.26 0.00 0.35
-3.2: 0.74 0.27 0.00 0.28
-3.0: 0.63 0.27 0.00 0.20
-2.8: 0.58 0.27 0.00 0.15
-2.6: 0.63 0.33 0.01 0.13
-2.4: 0.71 0.39 0.00 0.13
-2.2: 0.75 0.42 0.00 0.13
-2.0: 0.73 0.42 0.00 0.12
-1.8: 0.76 0.46 0.00 0.11
-1.6: 0.72 0.44 0.00 0.10
-1.4: 0.69 0.45 0.00 0.09
-1.2: 0.66 0.44 0.00 0.06
-1.0: 0.71 0.48 0.00 0.06
-0.8: 0.66 0.46 0.00 0.05
-0.6: 0.68 0.48 0.00 0.05
-0.4: 0.63 0.45 0.00 0.06
-0.2: 0.68 0.49 0.00 0.05
0.0: 0.31 0.23 0.00 0.02
0.2: 0.01 0.01 0.00 0.00
4.6: 0.01 0.00 0.00 0.00
5.0: 0.01 0.00 0.00 0.00
5.2: 0.05 0.00 0.01 0.00
5.4: 0.03 0.00 0.01 0.00
5.6: 0.04 0.00 0.01 0.00
5.8: 0.06 0.01 0.02 0.00
6.0: 0.06 0.01 0.02 0.00
6.2: 0.10 0.01 0.03 0.00
6.4: 0.17 0.02 0.06 0.00
6.6: 0.15 0.02 0.05 0.00
6.8: 0.21 0.03 0.07 0.00
7.0: 0.18 0.03 0.06 0.00
7.2: 0.11 0.02 0.03 0.00
7.4: 0.16 0.03 0.05 0.00
7.6: 0.18 0.03 0.06 0.00
7.8: 0.06 0.01 0.02 0.00
8.0: 0.01 0.00 0.00 0.00
8.2: 0.05 0.01 0.00 0.00
8.4: 0.14 0.02 0.01 0.00
8.6: 0.27 0.03 0.01 0.00
8.8: 0.20 0.03 0.01 0.00
9.0: 0.29 0.04 0.01 0.00
9.2: 0.43 0.06 0.01 0.00
9.4: 0.46 0.06 0.01 0.01
9.6: 0.53 0.08 0.01 0.01
9.8: 0.43 0.07 0.01 0.01
10.0: 0.40 0.06 0.01 0.00
10.2: 0.46 0.07 0.01 0.01
10.4: 0.46 0.08 0.01 0.01
10.6: 0.51 0.09 0.01 0.01
10.8: 0.43 0.08 0.01 0.01
11.0: 0.44 0.08 0.01 0.01
11.2: 0.52 0.10 0.01 0.01
11.4: 0.48 0.10 0.01 0.01
11.6: 0.48 0.10 0.01 0.01
11.8: 0.44 0.09 0.01 0.01
12.0: 0.44 0.09 0.01 0.01
12.2: 0.37 0.08 0.01 0.01
12.4: 0.43 0.09 0.01 0.01
12.6: 0.41 0.08 0.01 0.01
12.8: 0.33 0.06 0.01 0.01
13.0: 0.39 0.07 0.01 0.01
13.2: 0.38 0.07 0.01 0.01
13.4: 0.39 0.07 0.01 0.01

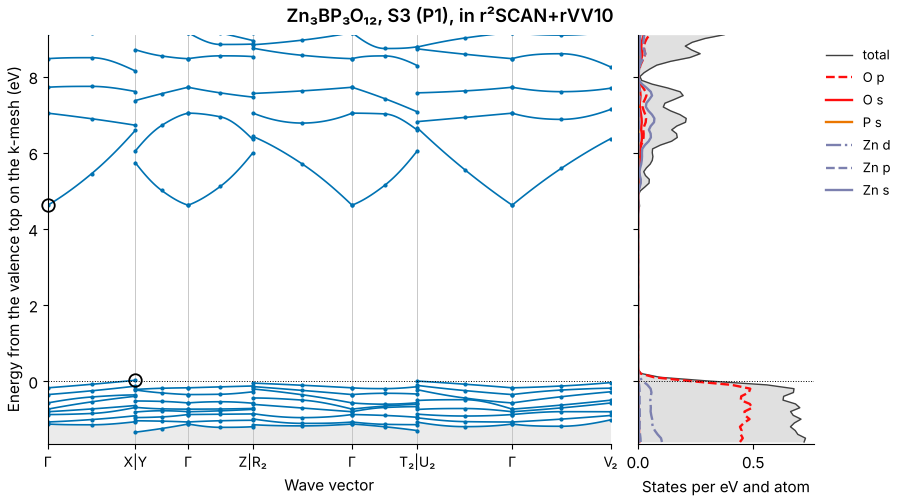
Bands and density of states of S3, in its cell of 19 atoms. The gap is 4.60 eV and indirect. The valence top lies at X with most weight on O p, and the conduction bottom at Γ with most on Zn s. Dots are calculated levels and lines join them in order of energy; only 16 bands round the valence top were kept, and any others lie in the grey areas. Rings mark the band edges.

S360, an ordered state, has 38 atoms in the cell that was calculated.
Relaxed:
R3c; a 14.082, b 14.082, c 7.868, α 90.0, β 90.0, γ 120.0
Zn 18b 0.071 0.367 0.385
B 6a 0.000 0.000 0.150
P 18b 0.485 0.875 0.224
O 18b 0.518 0.855 0.052
O 18b 0.239 0.567 0.819
O 18b 0.071 0.250 0.547
O 18b 0.697 0.081 0.001
Zn has 5 O at 1.93–2.11 Å; B has 3 O at 1.36 Å; P has 4 O at 1.50–1.58 Å.
By those neighbours, the Zn polyhedra share edges with one another and form chains; no two B share an anion; no two P share an anion. All the bonds between cations and anions together form a three-dimensional network.
Volume 11.85 Å³/atom. Energy +31.3 meV/atom above DFT's lowest, where the learned potential had +33.8 above its own lowest of these.
On the final k-mesh, 4×4×4, the largest force is 0.030 eV/Å.
The gap is 4.58 eV, and the smallest direct one 4.63 eV.
The valence top lies at k = (0.250, 0.000, 0.000) in the calculated cell's axes, and is 82% O p and 16% Zn d. Its inverse masses along x, y and z are 0.04, 0.18 and 0.33 per electron mass.
The conduction bottom lies at k = (0.000, 0.000, 0.000) in the calculated cell's axes, and is 41% O s, 40% Zn s, 7% P s, 5% O p and 3% Zn d. Its inverse masses along x, y and z are 1.93, 1.93 and 2.13 per electron mass.
The relaxation and the bands in r²SCAN+rVV10 took 1338 s on 16 CPU cores (Intel(R) Xeon(R) Processor).
In our DFT code, on that code's own k-mesh, r²SCAN without rVV10 gives a gap of 4.68 eV and the hybrid with 35.3% exact exchange 8.14 eV. That share is 1/ε∞, with ε∞ = 2.83 from r²SCAN's linear response for S1, since this one's own ε∞ wasn't calculated. Adding the shift gives 8.04 eV.

S363, an ordered state, has 38 atoms in the cell that was calculated.
Relaxed:
R3c; a 13.538, b 13.538, c 9.745, α 90.0, β 90.0, γ 120.0
Zn 18b 0.010 0.625 0.412
B 6a 0.000 0.000 0.456
P 18b 0.794 0.234 0.317
O 18b 0.378 0.085 0.381
O 18b 0.436 0.669 0.621
O 18b 0.781 0.820 0.581
O 18b 0.717 0.854 0.347
Zn has 4 O at 1.91–2.03 Å; B has 3 O at 1.37 Å; P has 4 O at 1.50–1.60 Å.
By those neighbours, the Zn polyhedra share corners with one another and form chains; no two B share an anion; no two P share an anion. All the bonds between cations and anions together form a three-dimensional network.
Volume 13.57 Å³/atom. Energy +43.0 meV/atom above DFT's lowest, where the learned potential had +33.8 above its own lowest of these.
On the final k-mesh, 3×3×3, the largest force is 0.031 eV/Å.
The gap is 4.39 eV, and direct.
The valence top lies at k = (0.000, 0.000, 0.000) in the calculated cell's axes, and is 82% O p and 15% Zn d, 2-fold degenerate or nearly so. Its inverse masses along x, y and z, as a mean over those bands, are 0.19, 0.19 and 0.35 per electron mass.
The conduction bottom lies at k = (0.000, 0.000, 0.000) in the calculated cell's axes, and is 46% Zn s, 39% O s, 4% O p, 4% P s and 3% Zn p. Its inverse masses along x, y and z are 1.81, 1.81 and 2.14 per electron mass.
The relaxation and the bands in r²SCAN+rVV10 took 2167 s on 16 CPU cores (AMD EPYC).
In our DFT code, on that code's own k-mesh, r²SCAN without rVV10 gives a gap of 4.50 eV and the hybrid with 35.3% exact exchange 7.91 eV. That share is 1/ε∞, with ε∞ = 2.83 from r²SCAN's linear response for S1, since this one's own ε∞ wasn't calculated. Adding the shift gives 7.80 eV.

S40, an ordered state, has 19 atoms in the cell that was calculated.
Relaxed:
P1; a 4.750, b 6.760, c 8.371, α 66.6, β 74.9, γ 89.7
Zn 0.265 0.515 0.793
Zn 0.936 0.191 0.414
Zn 0.877 0.666 0.473
B 0.660 0.849 0.077
P 0.139 0.058 0.101
P 0.452 0.470 0.397
P 0.767 0.806 0.766
O 0.587 0.295 0.344
O 0.759 0.725 0.969
O 0.876 0.029 0.032
O 0.468 0.791 0.735
O 0.040 0.971 0.312
O 0.933 0.634 0.706
O 0.132 0.472 0.391
O 0.491 0.455 0.579
O 0.619 0.703 0.270
O 0.927 0.032 0.661
O 0.379 0.925 0.046
O 0.239 0.297 0.025
Zn has 4 or 5 O at 1.89–2.28 Å; B has 4 O at 1.45–1.48 Å; P has 4 O at 1.50–1.58 Å.
By those neighbours, the Zn polyhedra share corners with one another and form sheets; no two B share an anion; no two P share an anion. All the bonds between cations and anions together form a three-dimensional network.
Volume 12.46 Å³/atom. Energy +18.2 meV/atom above DFT's lowest, where the learned potential had +13.6 above its own lowest of these.
On the final k-mesh, 5×4×3, the largest force is 0.015 eV/Å.
The gap is 4.34 eV, and the smallest direct one 4.75 eV.
The valence top lies at Y, and is 84% O p and 13% Zn d. Its inverse masses along x, y and z are 0.70, 0.04 and 0.03 per electron mass.
The conduction bottom lies at Γ, and is 46% Zn s, 38% O s, 8% O p and 4% P s. Its inverse masses along x, y and z are 1.92, 1.97 and 1.86 per electron mass.
The relaxation and the bands in r²SCAN+rVV10 took 1521 s on 16 CPU cores (Intel(R) Xeon(R) Processor).
In our DFT code, on that code's own k-mesh, r²SCAN without rVV10 gives a gap of 4.44 eV and the hybrid with 35.3% exact exchange 7.91 eV. That share is 1/ε∞, with ε∞ = 2.83 from r²SCAN's linear response for S1, since this one's own ε∞ wasn't calculated. Adding the shift gives 7.82 eV.

S7, an ordered state, has 38 atoms in the cell that was calculated.
Its relaxation, from the learned potential's structure, with the volume in Å³/atom, the pressure in GPa, the largest force in eV/Å and the energy in meV/atom above the last step's:
10.929 +1.00 0.396 +0.78
10.860 -0.30 0.201 +0.17
10.873 -0.12 0.089 +0.11
10.871 +0.02 0.058 +0.01
10.860 -0.07 0.046 +0.01
10.852 +0.11 0.019 0.00
Relaxed:
P1; a 6.598, b 8.351, c 9.019, α 110.2, β 104.8, γ 106.1
Zn 0.230 0.609 0.819
Zn 0.689 0.754 0.346
Zn 0.716 0.244 0.693
Zn 0.111 0.587 0.305
Zn 0.826 0.743 0.864
Zn 0.706 0.185 0.150
B 0.335 0.151 0.862
B 0.332 0.192 0.373
P 0.088 0.175 0.070
P 0.351 0.874 0.191
P 0.647 0.502 0.010
P 0.102 0.182 0.581
P 0.436 0.871 0.697
P 0.744 0.490 0.495
O 0.752 0.484 0.875
O 0.168 0.781 0.010
O 0.895 0.997 0.030
O 0.316 0.184 0.710
O 0.279 0.999 0.324
O 0.554 0.302 0.006
O 0.370 0.727 0.254
O 0.583 0.986 0.202
O 0.833 0.634 0.191
O 0.455 0.563 0.976
O 0.145 0.160 0.911
O 0.027 0.329 0.682
O 0.855 0.417 0.373
O 0.227 0.775 0.533
O 0.912 0.994 0.493
O 0.311 0.225 0.219
O 0.366 0.983 0.843
O 0.579 0.309 0.498
O 0.491 0.728 0.755
O 0.645 0.008 0.698
O 0.922 0.618 0.679
O 0.597 0.586 0.441
O 0.188 0.250 0.460
O 0.001 0.329 0.121
Zn has 4 or 5 O at 1.87–2.24 Å; B has 4 O at 1.43–1.52 Å; P has 4 O at 1.48–1.61 Å.
By those neighbours, the Zn polyhedra share corners and edges with one another and form chains; no two B share an anion; no two P share an anion. All the bonds between cations and anions together form a three-dimensional network.

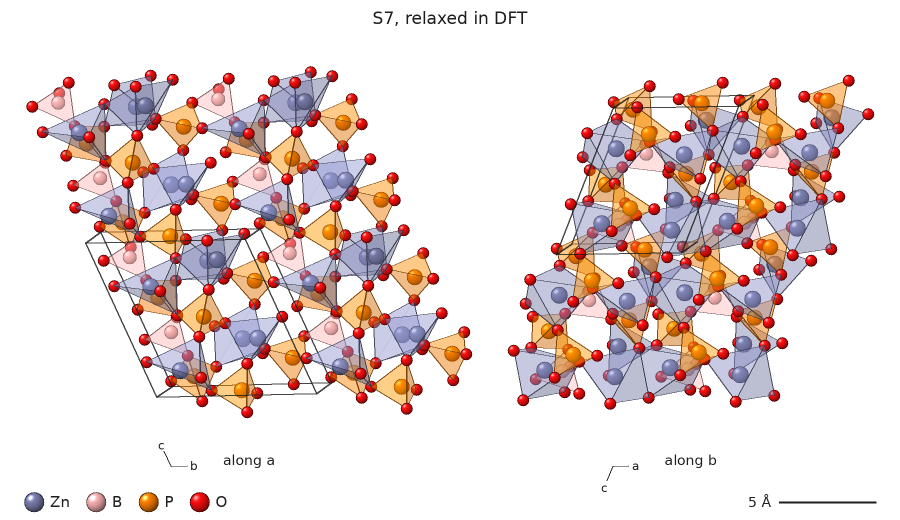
S7, relaxed in DFT, seen along a (left) and along b (right), with its conventional cell outlined. Polyhedra are drawn round Zn, B and P.

Volume 10.85 Å³/atom. Energy +2.9 meV/atom above DFT's lowest, where the learned potential had +6.0 above its own lowest of these.
On the final k-mesh, 4×4×3, the largest force is 0.018 eV/Å.
The gap is 4.63 eV, and the smallest direct one 4.68 eV.
The valence top lies at k = (0.500, 0.000, 0.333) in the calculated cell's axes, and is 82% O p and 16% Zn d. Its inverse masses along x, y and z are 0.17, 0.28 and 0.14 per electron mass.
The conduction bottom lies at k = (0.000, 0.000, 0.000) in the calculated cell's axes, and is 48% Zn s, 38% O s, 6% P s and 5% O p. Its inverse masses along x, y and z are 2.05, 2.30 and 1.95 per electron mass.
The relaxation and the bands in r²SCAN+rVV10 took 2383 s on 16 CPU cores (Intel(R) Xeon(R) Processor).
In our DFT code, on that code's own k-mesh, r²SCAN without rVV10 gives a gap of 4.71 eV and the hybrid with 35.3% exact exchange 8.24 eV. That share is 1/ε∞, with ε∞ = 2.83 from r²SCAN's linear response for S1, since this one's own ε∞ wasn't calculated. Adding the shift gives 8.16 eV.
The density of states per eV and atom, smeared by 0.1 eV, against the energy in eV from the valence top. An orbital's share counts only what lies in the atoms' spheres. Energies with no states are left out. Columns: total, O p, Zn s, Zn d.
-8.0: 0.15 0.08 0.00 0.00
-7.8: 0.13 0.07 0.00 0.00
-7.6: 0.06 0.03 0.00 0.00
-7.4: 0.18 0.09 0.01 0.01
-7.2: 0.36 0.18 0.01 0.03
-7.0: 0.39 0.19 0.01 0.04
-6.8: 0.31 0.16 0.01 0.03
-6.6: 0.34 0.17 0.01 0.04
-6.4: 0.51 0.24 0.01 0.08
-6.2: 0.58 0.27 0.01 0.11
-6.0: 0.47 0.21 0.01 0.10
-5.8: 0.47 0.21 0.00 0.11
-5.6: 0.45 0.20 0.00 0.11
-5.4: 0.37 0.15 0.01 0.12
-5.2: 0.62 0.21 0.01 0.28
-5.0: 0.82 0.25 0.01 0.41
-4.8: 1.01 0.26 0.01 0.57
-4.6: 0.89 0.21 0.01 0.54
-4.4: 1.04 0.22 0.01 0.66
-4.2: 1.15 0.23 0.01 0.75
-4.0: 1.14 0.23 0.01 0.74
-3.8: 0.97 0.23 0.01 0.57
-3.6: 0.82 0.24 0.01 0.41
-3.4: 0.69 0.25 0.00 0.27
-3.2: 0.65 0.26 0.00 0.23
-3.0: 0.62 0.26 0.00 0.20
-2.8: 0.65 0.31 0.00 0.17
-2.6: 0.66 0.34 0.00 0.14
-2.4: 0.72 0.39 0.00 0.13
-2.2: 0.73 0.42 0.00 0.12
-2.0: 0.73 0.43 0.00 0.11
-1.8: 0.72 0.44 0.00 0.10
-1.6: 0.67 0.42 0.00 0.09
-1.4: 0.70 0.46 0.00 0.08
-1.2: 0.68 0.45 0.00 0.07
-1.0: 0.68 0.47 0.00 0.06
-0.8: 0.71 0.50 0.00 0.06
-0.6: 0.66 0.47 0.00 0.06
-0.4: 0.64 0.45 0.00 0.06
-0.2: 0.57 0.41 0.00 0.05
0.0: 0.31 0.23 0.00 0.03
0.2: 0.01 0.01 0.00 0.00
5.0: 0.03 0.00 0.01 0.00
5.2: 0.03 0.00 0.01 0.00
5.4: 0.02 0.00 0.01 0.00
5.6: 0.06 0.01 0.02 0.00
5.8: 0.05 0.01 0.01 0.00
6.0: 0.08 0.01 0.02 0.00
6.2: 0.09 0.01 0.03 0.00
6.4: 0.14 0.02 0.05 0.00
6.6: 0.13 0.02 0.04 0.00
6.8: 0.17 0.03 0.06 0.00
7.0: 0.19 0.03 0.06 0.00
7.2: 0.14 0.02 0.05 0.00
7.4: 0.18 0.03 0.06 0.00
7.6: 0.13 0.02 0.04 0.00
7.8: 0.11 0.02 0.03 0.00
8.0: 0.05 0.01 0.01 0.00
8.2: 0.10 0.01 0.01 0.00
8.4: 0.15 0.02 0.01 0.00
8.6: 0.20 0.02 0.01 0.00
8.8: 0.35 0.04 0.01 0.00
9.0: 0.34 0.04 0.01 0.00
9.2: 0.43 0.06 0.01 0.00
9.4: 0.42 0.06 0.01 0.00
9.6: 0.40 0.06 0.01 0.00
9.8: 0.45 0.07 0.01 0.01
10.0: 0.42 0.07 0.01 0.01
10.2: 0.44 0.08 0.01 0.01
10.4: 0.49 0.09 0.01 0.01
10.6: 0.46 0.08 0.01 0.01
10.8: 0.46 0.09 0.01 0.01
11.0: 0.47 0.09 0.01 0.01
11.2: 0.48 0.10 0.01 0.01
11.4: 0.45 0.09 0.01 0.01
11.6: 0.44 0.09 0.01 0.01
11.8: 0.44 0.09 0.01 0.01
12.0: 0.40 0.08 0.01 0.01
12.2: 0.40 0.08 0.01 0.01
12.4: 0.41 0.08 0.01 0.01
12.6: 0.38 0.07 0.01 0.01
12.8: 0.32 0.06 0.01 0.01

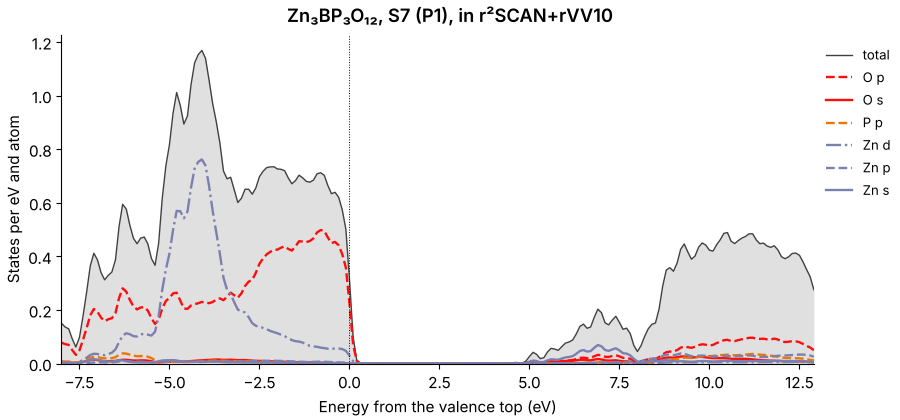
Density of states of S7, smeared by 0.1 eV. The gap on the k-mesh is 4.63 eV. The valence top has most weight on O p, and the conduction bottom on Zn s. No bands along a path were calculated for this cell of 38 atoms.

S9, an ordered state, has 38 atoms in the cell that was calculated.
Its relaxation, from the learned potential's structure, with the volume in Å³/atom, the pressure in GPa, the largest force in eV/Å and the energy in meV/atom above the last step's:
11.561 +0.81 0.389 +1.11
11.331 +1.79 0.375 +0.72
11.416 -0.32 0.132 +0.13
11.442 -0.29 0.093 +0.11
11.417 +0.01 0.023 0.00
Relaxed:
Cc; a 6.974, b 14.445, c 8.772, α 90.0, β 100.9, γ 90.0
Zn 4a 0.995 0.479 0.307
Zn 4a 0.326 0.189 0.355
Zn 4a 0.722 0.299 0.331
B 4a 0.839 0.000 0.076
P 4a 0.066 0.006 0.367
P 4a 0.172 0.338 0.103
P 4a 0.588 0.147 0.101
O 4a 0.969 0.298 0.472
O 4a 0.503 0.113 0.655
O 4a 0.007 0.033 0.016
O 4a 0.579 0.234 0.480
O 4a 0.717 0.438 0.322
O 4a 0.465 0.103 0.214
O 4a 0.322 0.298 0.234
O 4a 0.284 0.409 0.016
O 4a 0.757 0.203 0.187
O 4a 0.873 0.004 0.244
O 4a 0.148 0.102 0.394
O 4a 0.664 0.060 0.014
Zn has 4 O at 1.85–2.12 Å; B has 4 O at 1.45–1.51 Å; P has 4 O at 1.49–1.61 Å.
By those neighbours, the Zn polyhedra share corners with one another and form chains; no two B share an anion; no two P share an anion. All the bonds between cations and anions together form a three-dimensional network.

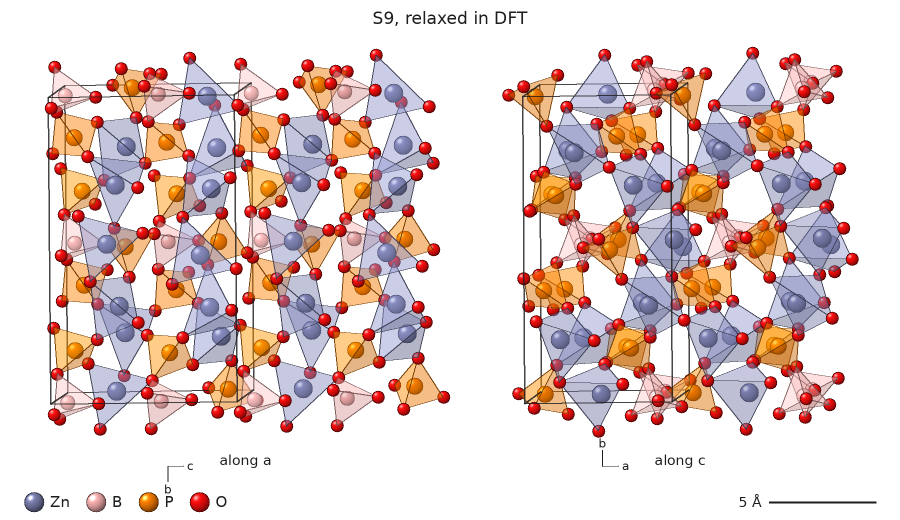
S9, relaxed in DFT, seen along a (left) and along c (right), with its conventional cell outlined. Polyhedra are drawn round Zn, B and P.

Volume 11.42 Å³/atom. Energy +6.7 meV/atom above DFT's lowest, where the learned potential had +6.1 above its own lowest of these.
On the final k-mesh, 4×3×3, the largest force is 0.025 eV/Å.
The gap is 4.55 eV, and direct.
The valence top lies at k = (0.000, 0.000, 0.000) in the calculated cell's axes, and is 86% O p and 12% Zn d. Its inverse masses along x, y and z are -0.03, 0.26 and 0.22 per electron mass.
The conduction bottom lies at k = (0.000, 0.000, 0.000) in the calculated cell's axes, and is 44% Zn s, 37% O s, 8% O p and 6% P s. Its inverse masses along x, y and z are 1.84, 2.06 and 1.92 per electron mass.
The relaxation and the bands in r²SCAN+rVV10 took 5059 s on 16 CPU cores (Intel(R) Xeon(R) Processor).
In our DFT code, on that code's own k-mesh, r²SCAN without rVV10 gives a gap of 4.64 eV and the hybrid with 35.3% exact exchange 8.15 eV. That share is 1/ε∞, with ε∞ = 2.83 from r²SCAN's linear response for S1, since this one's own ε∞ wasn't calculated. Adding the shift gives 8.06 eV.
The density of states per eV and atom, smeared by 0.1 eV, against the energy in eV from the valence top. An orbital's share counts only what lies in the atoms' spheres. Energies with no states are left out. Columns: total, O p, Zn s, Zn d.
-8.0: 0.24 0.12 0.00 0.01
-7.8: 0.13 0.07 0.00 0.00
-7.6: 0.09 0.05 0.00 0.00
-7.4: 0.08 0.04 0.00 0.01
-7.2: 0.35 0.18 0.01 0.03
-7.0: 0.51 0.25 0.02 0.06
-6.8: 0.48 0.24 0.02 0.05
-6.6: 0.35 0.18 0.01 0.05
-6.4: 0.39 0.19 0.01 0.07
-6.2: 0.68 0.32 0.01 0.14
-6.0: 0.70 0.32 0.01 0.17
-5.8: 0.58 0.25 0.01 0.16
-5.6: 0.09 0.04 0.00 0.03
-5.4: 0.15 0.05 0.00 0.07
-5.2: 0.66 0.21 0.01 0.32
-5.0: 0.86 0.24 0.01 0.46
-4.8: 0.71 0.17 0.01 0.41
-4.6: 0.92 0.19 0.01 0.58
-4.4: 1.20 0.21 0.01 0.82
-4.2: 1.13 0.21 0.01 0.76
-4.0: 0.94 0.20 0.01 0.58
-3.8: 0.85 0.24 0.01 0.44
-3.6: 0.82 0.26 0.01 0.37
-3.4: 0.75 0.25 0.00 0.32
-3.2: 0.69 0.26 0.00 0.25
-3.0: 0.73 0.30 0.01 0.24
-2.8: 0.67 0.32 0.00 0.17
-2.6: 0.65 0.33 0.00 0.15
-2.4: 0.66 0.36 0.00 0.13
-2.2: 0.80 0.45 0.00 0.13
-2.0: 0.76 0.45 0.00 0.11
-1.8: 0.80 0.50 0.00 0.10
-1.6: 0.84 0.53 0.00 0.10
-1.4: 0.65 0.41 0.00 0.08
-1.2: 0.59 0.39 0.00 0.06
-1.0: 0.63 0.43 0.00 0.05
-0.8: 0.75 0.52 0.00 0.07
-0.6: 0.82 0.57 0.00 0.08
-0.4: 0.82 0.58 0.00 0.07
-0.2: 0.36 0.26 0.00 0.03
0.0: 0.30 0.21 0.00 0.03
0.2: 0.01 0.01 0.00 0.00
4.6: 0.01 0.00 0.00 0.00
4.8: 0.01 0.00 0.00 0.00
5.0: 0.04 0.00 0.01 0.00
5.2: 0.04 0.00 0.01 0.00
5.4: 0.05 0.01 0.01 0.00
5.6: 0.05 0.01 0.01 0.00
5.8: 0.09 0.01 0.02 0.00
6.0: 0.10 0.02 0.03 0.00
6.2: 0.13 0.02 0.04 0.00
6.4: 0.13 0.02 0.03 0.00
6.6: 0.12 0.02 0.03 0.00
6.8: 0.21 0.03 0.06 0.00
7.0: 0.17 0.03 0.05 0.00
7.2: 0.19 0.03 0.06 0.00
7.4: 0.21 0.04 0.07 0.00
7.6: 0.05 0.01 0.02 0.00
8.2: 0.06 0.01 0.00 0.00
8.4: 0.17 0.02 0.01 0.00
8.6: 0.22 0.02 0.01 0.00
8.8: 0.28 0.03 0.01 0.00
9.0: 0.33 0.04 0.01 0.00
9.2: 0.43 0.06 0.01 0.01
9.4: 0.37 0.05 0.01 0.01
9.6: 0.43 0.06 0.01 0.01
9.8: 0.45 0.06 0.01 0.01
10.0: 0.42 0.06 0.01 0.01
10.2: 0.48 0.08 0.01 0.01
10.4: 0.48 0.08 0.01 0.01
10.6: 0.48 0.08 0.01 0.01
10.8: 0.56 0.10 0.01 0.01
11.0: 0.53 0.10 0.01 0.01
11.2: 0.48 0.09 0.01 0.01
11.4: 0.51 0.10 0.01 0.01
11.6: 0.47 0.10 0.01 0.01
11.8: 0.43 0.09 0.01 0.01
12.0: 0.50 0.11 0.01 0.01
12.2: 0.35 0.07 0.01 0.01
12.4: 0.43 0.08 0.01 0.01
12.6: 0.46 0.09 0.01 0.01

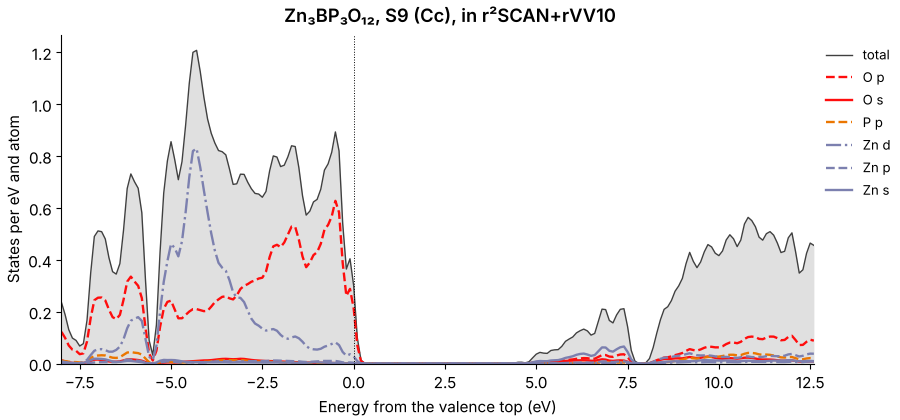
Density of states of S9, smeared by 0.1 eV. The gap on the k-mesh is 4.55 eV. The valence top has most weight on O p, and the conduction bottom on Zn s. No bands along a path were calculated for this cell of 38 atoms.
